# The electronic structure of In2Ni3Si3, state by state

The nominal charges in In2Ni3Si3 are In +3, Ni +2 and Si -4. A search with a learned interatomic potential found its low states, of which a few were chosen to stand for the rest. The states were relaxed in DFT (VASP 6.6.1, r²SCAN+rVV10, PAW, a cutoff of 600 eV, no spin-orbit coupling and no U), keeping their symmetry. They were picked by the potential's energies, as the lowest states of the close polymorphs and of some unlike ones, so some low states are left out. The relaxations used a coarser k-mesh than the final energies and bands. Spins started parallel, so other magnetic orders weren't tried here. A structure is given by its space group, its conventional cell in Å and degrees, and one atom of each site, with its Wyckoff position and fractional coordinates. Wave vectors and meshes refer to the primitive cell that was calculated, which isn't always the one printed. An atom's neighbours are those within 1.2 times the distance of its nearest, with each distance scaled by the two atoms' covalent radii, and any within the sum of those radii.

S1, an ordered state, has 32 atoms in the cell that was calculated.
Its relaxation, from the learned potential's structure, with the volume in Å³/atom, the pressure in GPa, the largest force in eV/Å and the energy in meV/atom above the last step's:
15.084 -0.48 0.222 +2.41
15.092 +0.43 0.115 +0.62
15.106 -0.05 0.033 +0.33
15.106 +0.85 0.123 +0.23
15.256 -1.04 0.038 -0.18
15.256 -0.63 0.114 +2.29
15.106 -0.32 0.050 +0.45
15.075 +0.10 0.032 +0.19
15.063 -0.03 0.028 +0.05
15.002 +0.29 0.048 +0.08
15.049 +0.12 0.026 -0.05
15.119 -0.50 0.033 +0.11
15.067 -1.16 0.037 -0.05
15.071 -0.04 0.107 +0.60
15.056 +0.07 0.025 0.00
The relaxation didn't finish. Its last structure:
P-1; a 3.754, b 4.756, c 27.030, α 87.4, β 88.4, γ 89.7
In 2i 0.752 0.731 0.485
In 2i 0.757 0.262 0.015
In 2i 0.175 0.547 0.876
In 2i 0.317 0.923 0.093
Si 2i 0.717 0.185 0.666
Si 2i 0.773 0.345 0.382
Si 2i 0.737 0.946 0.576
Si 2i 0.296 0.363 0.278
Si 2i 0.193 0.163 0.770
Si 2i 0.316 0.128 0.187
Ni 2i 0.230 0.147 0.610
Ni 2i 0.210 0.410 0.694
Ni 2i 0.211 0.910 0.694
Ni 2i 0.265 0.535 0.420
Ni 2i 0.810 0.326 0.222
Ni 2i 0.685 0.355 0.806
In has 0 to 3 Si at 2.71–3.46 Å (uncounted ones from 3.42); Ni has 5 or 6 Si at 2.28–2.63 Å; Si–Si contacts of 2.56–2.58 Å.
By those neighbours, the In polyhedra share corners and edges with one another and form isolated groups and chains; the Ni polyhedra share corners, edges and faces with one another and form sheets. All the bonds between cations and anions together form isolated groups and sheets.

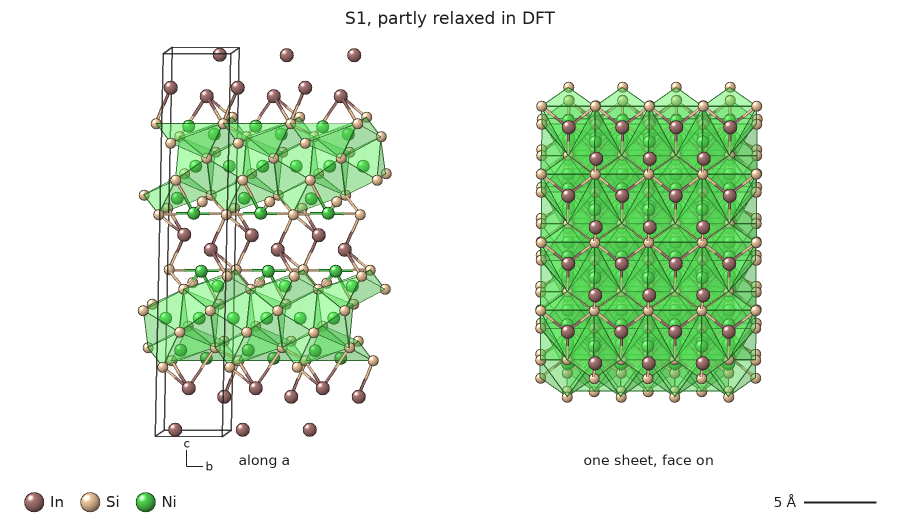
S1, partly relaxed in DFT, seen along a (left) and as one sheet, face on (right), with its conventional cell outlined. Polyhedra are drawn round Ni where four to nine neighbours enclose it.

Volume 15.06 Å³/atom. Energy 0.0 meV/atom above DFT's lowest, where the learned potential had 0.0 above its own lowest of these.
On the final k-mesh, 9×7×2, the largest force is 0.106 eV/Å.
It is a metal, with 0.305 states per eV and atom at the Fermi level, whose weight in the atoms' spheres is 55% Ni d, 12% In p, 11% Si p, 9% In s and 6% Ni p.
The relaxation and the bands in r²SCAN+rVV10 took 29429 s on 16 CPU cores (AMD EPYC), not counting earlier runs of it.
The bands nearest the Fermi level, in eV from it:
Γ: -1.08 -1.05 -0.84 -0.68 -0.64 -0.61 -0.39 -0.01 0.32 0.53 0.58 0.77 0.80 1.11 1.11 1.30
X: -0.10 -0.04 0.25 0.26 0.64 0.77 0.89 0.97 1.15 1.15 1.27 1.32 1.48 1.70 1.75 2.08
Y: -1.69 -1.67 -1.58 -1.57 -1.57 -1.56 -1.13 -0.60 -0.56 -0.34 0.43 0.44 0.44 0.49 0.56 0.62
Z: -1.05 -0.94 -0.85 -0.80 -0.64 -0.61 -0.52 0.15 0.33 0.51 0.62 0.67 0.90 1.10 1.21 1.24
R: -1.80 -1.76 -1.67 -1.65 -1.64 -1.50 -1.36 -1.34 -1.22 -1.04 -0.95 -0.92 -0.79 -0.76 0.01 0.11
T: -1.67 -1.66 -1.60 -1.58 -1.56 -1.55 -1.14 -0.60 -0.56 -0.34 0.42 0.44 0.45 0.54 0.54 0.64
U: -0.04 0.15 0.24 0.26 0.40 0.75 0.89 0.97 1.14 1.20 1.27 1.41 1.50 1.65 1.93 2.06
V: -1.80 -1.77 -1.65 -1.63 -1.57 -1.51 -1.48 -1.38 -1.12 -1.01 -0.99 -0.91 -0.78 -0.76 -0.10 0.08
0.2 of the way from Γ to X: -0.98 -0.96 -0.78 -0.68 -0.61 -0.38 -0.30 0.19 0.42 0.56 0.63 0.74 0.91 1.02 1.40 1.49
0.4 of the way from Γ to X: -0.75 -0.74 -0.56 -0.32 -0.28 -0.09 0.21 0.43 0.71 0.72 0.88 0.91 1.06 1.26 1.36 1.71
0.6 of the way from Γ to X: -0.45 -0.39 -0.21 0.15 0.30 0.48 0.58 0.70 0.94 1.09 1.22 1.24 1.33 1.51 1.75 1.85
0.8 of the way from Γ to X: -0.38 0.05 0.13 0.19 0.50 0.65 1.06 1.11 1.20 1.25 1.27 1.52 1.61 1.64 1.66 1.96
0.2 of the way from Y to Γ: -1.60 -1.57 -1.56 -1.52 -1.33 -1.32 -1.03 -0.69 -0.60 -0.33 0.01 0.03 0.22 0.55 0.66 0.85
0.4 of the way from Y to Γ: -1.56 -1.53 -1.44 -1.20 -1.02 -0.94 -0.85 -0.64 -0.64 -0.63 -0.28 -0.08 0.15 0.79 0.98 1.08
0.6 of the way from Y to Γ: -1.34 -1.18 -1.16 -1.09 -0.98 -0.91 -0.77 -0.69 -0.54 -0.48 0.26 0.39 0.59 0.82 1.03 1.18
0.8 of the way from Y to Γ: -1.17 -1.13 -0.95 -0.73 -0.65 -0.60 -0.53 -0.24 -0.21 -0.11 0.60 0.86 0.91 1.00 1.08 1.15
0.2 of the way from Γ to Z: -1.07 -1.05 -0.84 -0.68 -0.66 -0.60 -0.41 0.01 0.32 0.52 0.58 0.74 0.84 1.05 1.16 1.30
0.4 of the way from Γ to Z: -1.05 -1.03 -0.84 -0.70 -0.67 -0.59 -0.45 0.06 0.32 0.52 0.59 0.71 0.89 1.01 1.19 1.30
0.6 of the way from Γ to Z: -1.05 -1.00 -0.85 -0.73 -0.66 -0.59 -0.49 0.10 0.33 0.52 0.60 0.69 0.92 1.01 1.19 1.30
0.8 of the way from Γ to Z: -1.05 -0.96 -0.85 -0.78 -0.65 -0.60 -0.52 0.14 0.33 0.51 0.61 0.68 0.91 1.07 1.19 1.28
0.2 of the way from R to Γ: -1.69 -1.64 -1.56 -1.54 -1.48 -1.42 -1.33 -1.15 -1.13 -1.01 -0.83 -0.75 -0.42 -0.22 -0.11 0.10
0.4 of the way from R to Γ: -1.32 -1.30 -1.17 -1.14 -1.08 -0.96 -0.96 -0.86 -0.80 -0.58 -0.33 -0.21 0.14 0.39 0.49 0.65
0.6 of the way from R to Γ: -1.10 -1.03 -0.90 -0.80 -0.75 -0.70 -0.51 -0.39 -0.24 -0.20 0.14 0.20 0.56 0.71 0.97 0.98
0.8 of the way from R to Γ: -1.05 -0.97 -0.90 -0.67 -0.57 -0.47 -0.40 -0.21 -0.10 0.06 0.58 0.81 0.91 1.03 1.22 1.30
0.2 of the way from Γ to T: -1.18 -1.12 -0.95 -0.73 -0.65 -0.60 -0.54 -0.25 -0.20 -0.10 0.60 0.84 0.93 1.00 1.11 1.12
0.4 of the way from Γ to T: -1.32 -1.19 -1.16 -1.08 -0.99 -0.92 -0.76 -0.70 -0.55 -0.49 0.30 0.34 0.59 0.83 1.05 1.14
0.6 of the way from Γ to T: -1.56 -1.53 -1.42 -1.21 -1.04 -0.91 -0.83 -0.69 -0.64 -0.63 -0.21 -0.15 0.16 0.75 1.02 1.04
0.8 of the way from Γ to T: -1.64 -1.58 -1.55 -1.49 -1.35 -1.30 -1.03 -0.70 -0.58 -0.32 -0.06 0.11 0.20 0.52 0.67 0.86
0.2 of the way from U to Γ: -0.38 0.05 0.09 0.18 0.55 0.80 0.98 1.06 1.11 1.26 1.37 1.52 1.59 1.66 1.70 1.85
0.4 of the way from U to Γ: -0.51 -0.39 -0.21 0.01 0.30 0.42 0.69 0.88 0.90 1.09 1.22 1.27 1.30 1.48 1.70 1.76
0.6 of the way from U to Γ: -0.75 -0.73 -0.56 -0.32 -0.29 -0.12 0.25 0.41 0.65 0.71 0.90 0.99 1.03 1.23 1.36 1.71
0.8 of the way from U to Γ: -0.97 -0.95 -0.77 -0.68 -0.61 -0.37 -0.33 0.19 0.42 0.57 0.63 0.73 0.95 1.04 1.32 1.44
0.2 of the way from Γ to V: -1.04 -0.96 -0.94 -0.67 -0.57 -0.46 -0.41 -0.21 -0.08 0.05 0.57 0.79 0.90 1.04 1.21 1.35
0.4 of the way from Γ to V: -1.10 -0.98 -0.98 -0.79 -0.76 -0.67 -0.49 -0.40 -0.24 -0.21 0.12 0.20 0.62 0.70 0.87 0.96
0.6 of the way from Γ to V: -1.32 -1.29 -1.27 -1.14 -1.04 -1.03 -0.89 -0.84 -0.75 -0.67 -0.35 -0.20 0.16 0.35 0.46 0.73
0.8 of the way from Γ to V: -1.69 -1.62 -1.60 -1.51 -1.47 -1.43 -1.35 -1.18 -1.07 -1.06 -0.85 -0.63 -0.42 -0.34 -0.01 0.09
The density of states per eV and atom, smeared by 0.1 eV, against the energy in eV from the Fermi level. An orbital's share counts only what lies in the atoms' spheres. Energies with no states are left out. Columns: total, Si p, Ni d, In p.
-8.0: 0.16 0.01 0.01 0.00
-7.8: 0.15 0.01 0.01 0.00
-7.6: 0.18 0.02 0.01 0.00
-7.4: 0.26 0.02 0.02 0.01
-7.2: 0.25 0.02 0.02 0.01
-7.0: 0.21 0.02 0.02 0.01
-6.8: 0.24 0.03 0.03 0.01
-6.6: 0.30 0.03 0.04 0.01
-6.4: 0.32 0.04 0.05 0.01
-6.2: 0.37 0.05 0.06 0.01
-6.0: 0.32 0.04 0.06 0.01
-5.8: 0.40 0.05 0.08 0.01
-5.6: 0.40 0.05 0.09 0.01
-5.4: 0.46 0.05 0.13 0.01
-5.2: 0.52 0.06 0.18 0.01
-5.0: 0.61 0.07 0.23 0.01
-4.8: 0.70 0.08 0.28 0.01
-4.6: 0.70 0.08 0.29 0.01
-4.4: 0.79 0.08 0.35 0.02
-4.2: 0.79 0.07 0.39 0.02
-4.0: 0.72 0.05 0.38 0.01
-3.8: 0.80 0.05 0.46 0.02
-3.6: 1.06 0.05 0.69 0.02
-3.4: 1.18 0.04 0.80 0.03
-3.2: 1.05 0.04 0.72 0.03
-3.0: 1.13 0.04 0.78 0.04
-2.8: 1.20 0.04 0.85 0.03
-2.6: 1.43 0.04 1.07 0.03
-2.4: 1.49 0.03 1.15 0.03
-2.2: 1.21 0.02 0.94 0.03
-2.0: 1.14 0.02 0.89 0.03
-1.8: 1.15 0.02 0.91 0.03
-1.6: 1.00 0.02 0.75 0.03
-1.4: 0.68 0.02 0.45 0.03
-1.2: 0.55 0.02 0.34 0.03
-1.0: 0.51 0.03 0.29 0.03
-0.8: 0.47 0.03 0.25 0.03
-0.6: 0.46 0.03 0.25 0.03
-0.4: 0.41 0.03 0.21 0.02
-0.2: 0.30 0.02 0.13 0.02
0.0: 0.30 0.02 0.12 0.03
0.2: 0.32 0.03 0.12 0.03
0.4: 0.28 0.02 0.10 0.02
0.6: 0.30 0.02 0.11 0.02
0.8: 0.37 0.03 0.12 0.03
1.0: 0.36 0.03 0.11 0.03
1.2: 0.34 0.03 0.09 0.03
1.4: 0.36 0.03 0.10 0.03
1.6: 0.37 0.03 0.09 0.04
1.8: 0.38 0.03 0.09 0.04
2.0: 0.38 0.04 0.09 0.04
2.2: 0.37 0.04 0.09 0.04
2.4: 0.39 0.04 0.09 0.04
2.6: 0.46 0.05 0.10 0.04
2.8: 0.44 0.05 0.09 0.05
3.0: 0.39 0.04 0.07 0.04
3.2: 0.40 0.05 0.07 0.04
3.4: 0.45 0.05 0.08 0.05
3.6: 0.42 0.05 0.06 0.04
3.8: 0.39 0.05 0.06 0.04
4.0: 0.41 0.05 0.06 0.04
4.2: 0.40 0.05 0.05 0.04
4.4: 0.46 0.06 0.06 0.05
4.6: 0.44 0.06 0.05 0.04
4.8: 0.40 0.05 0.05 0.04
5.0: 0.45 0.06 0.05 0.04
5.2: 0.46 0.06 0.05 0.05
5.4: 0.44 0.06 0.04 0.05
5.6: 0.47 0.06 0.04 0.05
5.8: 0.44 0.06 0.04 0.05
6.0: 0.42 0.05 0.04 0.05
6.2: 0.45 0.06 0.04 0.05
6.4: 0.43 0.05 0.03 0.05
6.6: 0.46 0.06 0.03 0.05
6.8: 0.42 0.05 0.03 0.05
7.0: 0.45 0.05 0.03 0.06
7.2: 0.44 0.05 0.03 0.06
7.4: 0.47 0.05 0.03 0.06
7.6: 0.43 0.05 0.03 0.06
7.8: 0.46 0.05 0.03 0.06
8.0: 0.50 0.05 0.03 0.07
8.2: 0.48 0.05 0.03 0.07
8.4: 0.45 0.04 0.03 0.06
8.6: 0.43 0.04 0.02 0.06
8.8: 0.42 0.04 0.02 0.06
9.0: 0.44 0.04 0.02 0.06
9.2: 0.46 0.04 0.02 0.06
9.4: 0.45 0.04 0.02 0.06

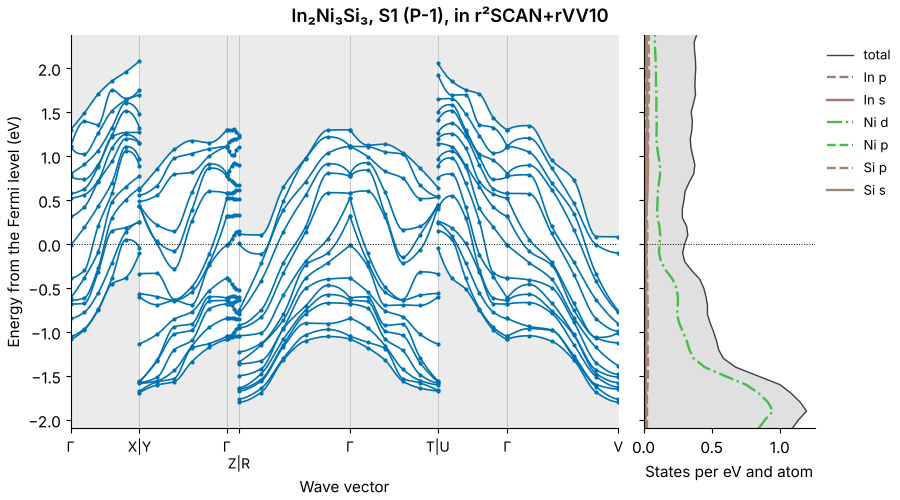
Bands and density of states of S1, in its cell of 32 atoms. It is a metal. Dots are calculated levels and lines join them in order of energy; only 16 bands round the Fermi level were kept, and any others lie in the grey areas.

S10, an ordered state, has 64 atoms in the cell that was calculated.
Its relaxation, from the learned potential's structure, with the volume in Å³/atom, the pressure in GPa, the largest force in eV/Å and the energy in meV/atom above the last step's:
15.152 -0.56 0.175 +1.54
15.152 -0.55 0.174 +1.54
15.145 +0.04 0.063 +0.18
15.133 +0.12 0.042 +0.05
15.145 -4.43 0.095 -0.03
15.163 -0.12 0.174 +0.63
15.145 -0.03 0.038 -0.01
15.155 -0.14 0.035 -0.05
15.135 -1.76 0.034 -0.06
14.920 +1.17 0.172 +1.95
15.023 +0.87 0.057 +0.40
15.063 +0.34 0.029 +0.14
15.099 -0.08 0.034 0.00
The relaxation didn't finish. Its last structure:
P1; a 6.031, b 6.057, c 27.267, α 91.9, β 94.6, γ 103.0
In 0.261 0.986 0.486
In 0.250 0.518 0.516
In 0.240 0.516 0.008
In 0.153 0.971 0.981
In 0.222 0.795 0.873
In 0.788 0.685 0.086
In 0.273 0.744 0.124
In 0.711 0.799 0.903
In 0.761 0.486 0.486
In 0.751 0.019 0.516
In 0.661 0.976 0.008
In 0.725 0.456 0.981
In 0.716 0.267 0.872
In 0.267 0.199 0.088
In 0.793 0.205 0.122
In 0.227 0.325 0.903
Si 0.587 0.778 0.666
Si 0.921 0.730 0.335
Si 0.423 0.759 0.383
Si 0.087 0.746 0.619
Si 0.179 0.129 0.577
Si 0.332 0.377 0.425
Si 0.137 0.480 0.280
Si 0.364 0.035 0.720
Si 0.381 0.553 0.770
Si 0.130 0.953 0.231
Si 0.212 0.336 0.188
Si 0.289 0.170 0.810
Si 0.093 0.274 0.669
Si 0.420 0.229 0.335
Si 0.924 0.259 0.384
Si 0.588 0.247 0.619
Si 0.678 0.630 0.577
Si 0.831 0.876 0.425
Si 0.635 0.978 0.280
Si 0.879 0.521 0.721
Si 0.879 0.051 0.770
Si 0.633 0.453 0.235
Si 0.721 0.842 0.188
Si 0.777 0.678 0.810
Ni 0.336 0.491 0.611
Ni 0.172 0.015 0.391
Ni 0.237 0.654 0.695
Ni 0.976 0.894 0.693
Ni 0.090 0.618 0.422
Ni 0.422 0.888 0.580
Ni 0.379 0.701 0.224
Ni 0.134 0.809 0.776
Ni 0.278 0.855 0.308
Ni 0.528 0.606 0.307
Ni 0.546 0.485 0.154
Ni 0.961 0.594 0.196
Ni 0.840 0.995 0.611
Ni 0.671 0.514 0.391
Ni 0.729 0.146 0.695
Ni 0.488 0.405 0.693
Ni 0.590 0.117 0.422
Ni 0.919 0.390 0.580
Ni 0.882 0.198 0.225
Ni 0.627 0.299 0.775
Ni 0.779 0.354 0.309
Ni 0.029 0.105 0.308
Ni 0.042 0.413 0.806
Ni 0.467 0.099 0.195
In has 0 to 3 Si at 2.70–3.41 Å (uncounted ones from 3.38); Ni has 3 to 6 Si at 2.26–2.68 Å (uncounted ones from 2.74); Si–Si contacts of 2.48–2.58 Å; Ni–Ni contacts of 2.36 Å.
By those neighbours, the In polyhedra share corners and edges with one another and form isolated groups and chains; the Ni polyhedra share corners, edges and faces with one another and form sheets. All the bonds between cations and anions together form isolated groups and sheets.

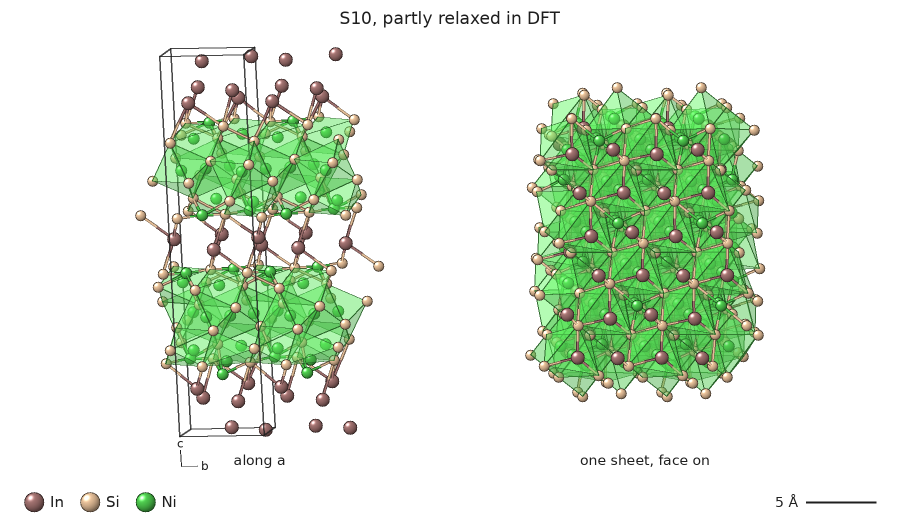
S10, partly relaxed in DFT, seen along a (left) and as one sheet, face on (right), with its conventional cell outlined. Polyhedra are drawn round Ni where four to nine neighbours enclose it.

Volume 15.10 Å³/atom. Energy +10.5 meV/atom above DFT's lowest, where the learned potential had +10.4 above its own lowest of these.
On the final k-mesh, 6×6×2, the largest force is 0.101 eV/Å.
It is a metal, with 0.312 states per eV and atom at the Fermi level, whose weight in the atoms' spheres is 58% Ni d, 11% Si p, 11% In p, 7% In s and 6% Ni p.
The relaxation and the bands in r²SCAN+rVV10 took 31310 s on 60 CPU cores (AMD EPYC), not counting earlier runs of it.
The density of states per eV and atom, smeared by 0.1 eV, against the energy in eV from the Fermi level. An orbital's share counts only what lies in the atoms' spheres. Energies with no states are left out. Columns: total, Si p, Ni d.
-8.0: 0.17 0.01 0.02
-7.8: 0.17 0.01 0.01
-7.6: 0.21 0.02 0.01
-7.4: 0.23 0.02 0.02
-7.2: 0.22 0.02 0.02
-7.0: 0.22 0.02 0.02
-6.8: 0.28 0.03 0.03
-6.6: 0.30 0.03 0.04
-6.4: 0.31 0.04 0.04
-6.2: 0.34 0.04 0.06
-6.0: 0.36 0.04 0.06
-5.8: 0.37 0.04 0.08
-5.6: 0.39 0.05 0.09
-5.4: 0.47 0.05 0.13
-5.2: 0.54 0.06 0.19
-5.0: 0.60 0.07 0.22
-4.8: 0.68 0.08 0.27
-4.6: 0.72 0.08 0.30
-4.4: 0.72 0.07 0.32
-4.2: 0.81 0.08 0.39
-4.0: 0.78 0.06 0.41
-3.8: 0.83 0.05 0.48
-3.6: 1.06 0.05 0.68
-3.4: 1.19 0.05 0.80
-3.2: 1.07 0.04 0.72
-3.0: 1.07 0.04 0.74
-2.8: 1.12 0.03 0.79
-2.6: 1.37 0.03 1.02
-2.4: 1.44 0.03 1.12
-2.2: 1.24 0.02 0.97
-2.0: 1.25 0.02 0.98
-1.8: 1.24 0.02 0.98
-1.6: 0.97 0.02 0.73
-1.4: 0.68 0.02 0.45
-1.2: 0.52 0.02 0.31
-1.0: 0.51 0.02 0.29
-0.8: 0.48 0.03 0.25
-0.6: 0.49 0.03 0.26
-0.4: 0.41 0.03 0.21
-0.2: 0.33 0.02 0.15
0.0: 0.31 0.03 0.13
0.2: 0.30 0.02 0.12
0.4: 0.29 0.02 0.11
0.6: 0.33 0.03 0.11
0.8: 0.37 0.03 0.12
1.0: 0.34 0.03 0.10
1.2: 0.35 0.03 0.10
1.4: 0.35 0.03 0.09
1.6: 0.36 0.03 0.09
1.8: 0.38 0.04 0.09
2.0: 0.38 0.04 0.09
2.2: 0.35 0.04 0.08
2.4: 0.42 0.04 0.09
2.6: 0.41 0.04 0.08
2.8: 0.42 0.05 0.08
3.0: 0.43 0.05 0.08
3.2: 0.42 0.05 0.08
3.4: 0.41 0.05 0.07
3.6: 0.43 0.05 0.07
3.8: 0.42 0.05 0.06
4.0: 0.40 0.05 0.06
4.2: 0.43 0.05 0.06
4.4: 0.46 0.06 0.06
4.6: 0.41 0.05 0.05
4.8: 0.44 0.06 0.05

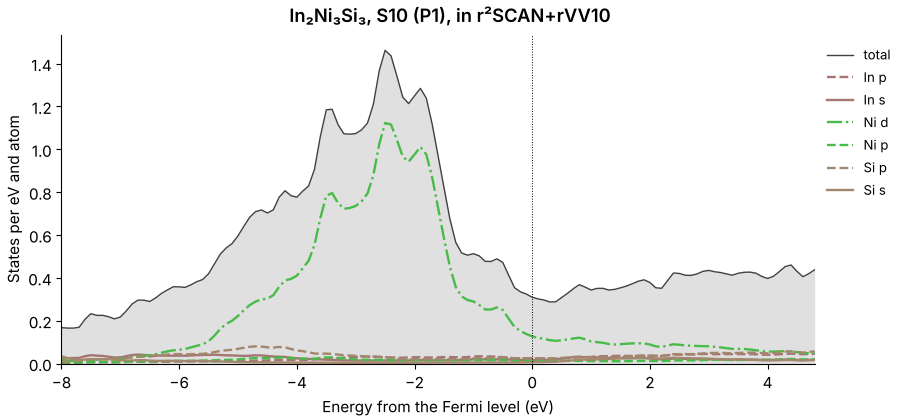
Density of states of S10, smeared by 0.1 eV. It is a metal. No bands along a path were calculated for this cell of 64 atoms.

S21, an ordered state, has 64 atoms in the cell that was calculated.
Its relaxation, from the learned potential's structure, with the volume in Å³/atom, the pressure in GPa, the largest force in eV/Å and the energy in meV/atom above the last step's:
15.120 -0.34 0.282 +1.71
15.120 -0.34 0.282 +1.71
15.120 -0.34 0.282 +1.71
15.137 -0.21 0.072 +0.16
15.137 -0.15 0.072 +0.17
15.101 -0.08 0.028 +0.05
15.095 -0.59 0.024 0.00
15.095 +0.16 0.016 0.00
15.120 -0.17 0.013 +0.02
15.095 +0.16 0.016 0.00
The relaxation didn't finish. Its last structure:
P1; a 3.751, b 4.759, c 54.163, α 88.6, β 88.3, γ 89.9
In 0.421 0.082 0.252
In 0.915 0.624 0.267
In 0.518 0.581 0.020
In 0.671 0.299 0.483
In 0.841 0.776 0.446
In 0.007 0.233 0.055
In 0.500 0.776 0.073
In 0.346 0.250 0.428
In 0.139 0.318 0.734
In 0.633 0.861 0.748
In 0.186 0.813 0.500
In 0.025 0.032 0.000
In 0.046 0.796 0.944
In 0.718 0.469 0.538
In 0.218 0.004 0.554
In 0.537 0.376 0.966
Si 0.381 0.552 0.342
Si 0.955 0.149 0.176
Si 0.444 0.684 0.200
Si 0.892 0.024 0.318
Si 0.401 0.313 0.297
Si 0.935 0.397 0.221
Si 0.968 0.690 0.148
Si 0.368 0.016 0.371
Si 0.857 0.534 0.394
Si 0.478 0.159 0.124
Si 0.987 0.442 0.103
Si 0.555 0.165 0.920
Si 0.098 0.792 0.824
Si 0.672 0.386 0.658
Si 0.162 0.921 0.682
Si 0.610 0.257 0.800
Si 0.119 0.545 0.779
Si 0.653 0.634 0.703
Si 0.685 0.927 0.630
Si 0.086 0.259 0.852
Si 0.575 0.776 0.876
Si 0.196 0.395 0.606
Si 0.705 0.680 0.585
Si 0.065 0.483 0.899
Ni 0.893 0.516 0.315
Ni 0.442 0.192 0.204
Ni 0.875 0.786 0.355
Ni 0.876 0.285 0.356
Ni 0.936 0.877 0.219
Ni 0.400 0.831 0.299
Ni 0.479 0.646 0.121
Ni 0.856 0.042 0.396
Ni 0.461 0.921 0.162
Ni 0.462 0.421 0.163
Ni 0.350 0.746 0.411
Ni 0.986 0.960 0.107
Ni 0.612 0.749 0.796
Ni 0.160 0.429 0.686
Ni 0.592 0.020 0.838
Ni 0.592 0.521 0.838
Ni 0.653 0.114 0.701
Ni 0.118 0.064 0.781
Ni 0.198 0.884 0.602
Ni 0.574 0.283 0.879
Ni 0.179 0.157 0.644
Ni 0.177 0.657 0.644
Ni 0.066 0.968 0.897
Ni 0.704 0.199 0.588
In has 0 to 3 Si at 2.71–3.43 Å (uncounted ones from 3.40); Ni has 3 to 7 Si at 2.26–2.69 Å (uncounted ones from 2.78); Si–Si contacts of 2.56–2.57 Å; In–Ni contacts of 2.51 Å.
By those neighbours, the In polyhedra share corners and edges with one another and form isolated groups and chains; the Ni polyhedra share corners, edges and faces with one another and form sheets. All the bonds between cations and anions together form isolated groups and sheets.

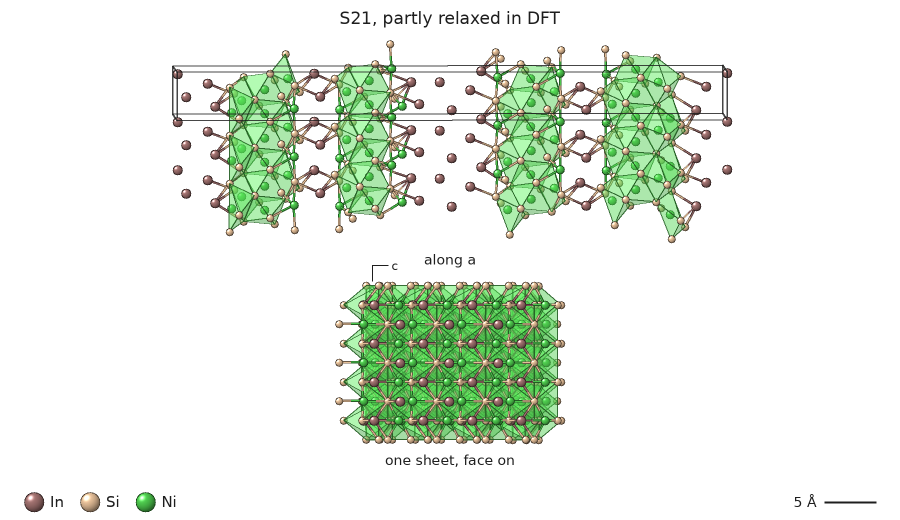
S21, partly relaxed in DFT, seen along a (above) and as one sheet, face on (below), with its conventional cell outlined. Polyhedra are drawn round Ni where four to nine neighbours enclose it.

Volume 15.10 Å³/atom. Energy +10.3 meV/atom above DFT's lowest, where the learned potential had +11.5 above its own lowest of these.
On the final k-mesh, 6×5×1, the largest force is 0.019 eV/Å.
It is a metal, with 0.305 states per eV and atom at the Fermi level (0.153 up and 0.153 down), whose weight in the atoms' spheres is 59% Ni d, 11% In p, 11% Si p, 7% In s and 6% Ni p.
The net moment's size is 0.01 μB for the 64 atoms.
The relaxation and the bands in r²SCAN+rVV10 took 22102 s on 16 CPU cores (AMD EPYC), not counting earlier runs of it.
The density of states per eV and atom, smeared by 0.1 eV, against the energy in eV from the Fermi level. An orbital's share counts only what lies in the atoms' spheres. Energies with no states are left out. Columns: total, Si p, Ni d, up, down.
-8.0: 0.19 0.01 0.02 0.09 0.09
-7.8: 0.17 0.01 0.01 0.08 0.08
-7.6: 0.16 0.01 0.01 0.08 0.08
-7.4: 0.23 0.02 0.02 0.12 0.12
-7.2: 0.24 0.02 0.02 0.12 0.12
-7.0: 0.20 0.02 0.02 0.10 0.10
-6.8: 0.28 0.03 0.03 0.14 0.14
-6.6: 0.27 0.03 0.03 0.14 0.14
-6.4: 0.29 0.03 0.04 0.15 0.15
-6.2: 0.41 0.05 0.07 0.20 0.20
-6.0: 0.33 0.04 0.06 0.17 0.17
-5.8: 0.36 0.04 0.07 0.18 0.18
-5.6: 0.36 0.04 0.08 0.18 0.18
-5.4: 0.46 0.05 0.13 0.23 0.23
-5.2: 0.56 0.06 0.19 0.28 0.28
-5.0: 0.57 0.07 0.21 0.29 0.29
-4.8: 0.69 0.08 0.27 0.34 0.34
-4.6: 0.65 0.07 0.27 0.32 0.32
-4.4: 0.75 0.08 0.33 0.38 0.38
-4.2: 0.80 0.08 0.38 0.40 0.40
-4.0: 0.75 0.06 0.39 0.38 0.38
-3.8: 0.82 0.05 0.47 0.41 0.41
-3.6: 1.00 0.05 0.63 0.50 0.50
-3.4: 1.13 0.04 0.76 0.57 0.57
-3.2: 1.11 0.04 0.75 0.56 0.56
-3.0: 1.13 0.04 0.78 0.57 0.57
-2.8: 1.15 0.03 0.82 0.58 0.58
-2.6: 1.38 0.04 1.03 0.69 0.69
-2.4: 1.53 0.03 1.18 0.76 0.76
-2.2: 1.22 0.02 0.94 0.61 0.61
-2.0: 1.17 0.02 0.91 0.59 0.58
-1.8: 1.19 0.02 0.94 0.59 0.59
-1.6: 1.04 0.02 0.78 0.52 0.52
-1.4: 0.70 0.02 0.48 0.35 0.35
-1.2: 0.56 0.02 0.35 0.28 0.28
-1.0: 0.55 0.03 0.31 0.27 0.27
-0.8: 0.50 0.03 0.26 0.25 0.25
-0.6: 0.44 0.03 0.23 0.22 0.22
-0.4: 0.41 0.03 0.21 0.21 0.21
-0.2: 0.38 0.03 0.18 0.19 0.19
0.0: 0.29 0.02 0.12 0.15 0.15
0.2: 0.27 0.02 0.10 0.14 0.14
0.4: 0.28 0.02 0.10 0.14 0.14
0.6: 0.37 0.03 0.13 0.18 0.18
0.8: 0.39 0.03 0.12 0.19 0.19
1.0: 0.35 0.03 0.11 0.18 0.18
1.2: 0.34 0.03 0.10 0.17 0.17
1.4: 0.35 0.03 0.09 0.17 0.17
1.6: 0.38 0.03 0.10 0.19 0.19
1.8: 0.34 0.03 0.08 0.17 0.17
2.0: 0.39 0.04 0.09 0.19 0.19
2.2: 0.41 0.04 0.09 0.20 0.20
2.4: 0.39 0.04 0.08 0.20 0.20
2.6: 0.38 0.04 0.08 0.19 0.19
2.8: 0.44 0.05 0.09 0.22 0.22
3.0: 0.42 0.05 0.08 0.21 0.21
3.2: 0.43 0.05 0.08 0.21 0.21
3.4: 0.42 0.05 0.07 0.21 0.21
3.6: 0.37 0.04 0.06 0.19 0.19
3.8: 0.38 0.04 0.06 0.19 0.19
4.0: 0.43 0.05 0.06 0.22 0.22
4.2: 0.43 0.05 0.06 0.22 0.22
4.4: 0.46 0.06 0.06 0.23 0.23
4.6: 0.48 0.06 0.06 0.24 0.24
4.8: 0.46 0.06 0.06 0.23 0.23
5.0: 0.44 0.06 0.05 0.22 0.22
5.2: 0.42 0.06 0.05 0.21 0.21

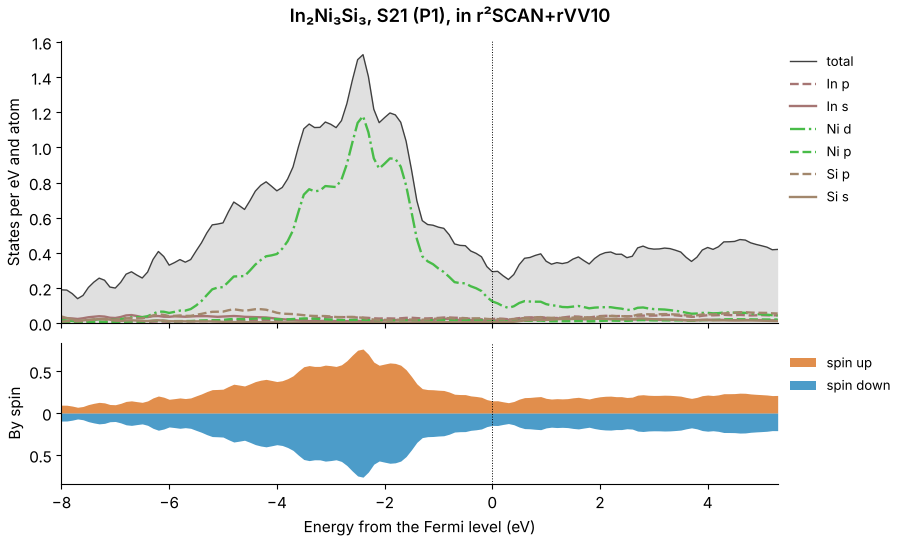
Density of states of S21, smeared by 0.1 eV. It is a metal. No bands along a path were calculated for this cell of 64 atoms.

S210, an ordered state, has 16 atoms in the cell that was calculated.
Relaxed:
P-1; a 3.646, b 6.068, c 11.807, α 96.0, β 90.1, γ 107.5
In 2i 0.146 0.290 0.635
In 2i 0.388 0.777 0.563
Si 2i 0.236 0.470 0.137
Si 2i 0.510 0.019 0.895
Si 2i 0.954 0.911 0.749
Ni 2i 0.869 0.738 0.144
Ni 2i 0.331 0.661 0.979
Ni 2i 0.338 0.677 0.773
In has 1 or 2 Si at 2.70–2.90 Å; Ni has 5 Si at 2.24–2.40 Å; Si–Si contacts of 2.51–2.54 Å.
By those neighbours, the In polyhedra share corners with one another and form chains; the Ni polyhedra share corners, edges and faces with one another and form sheets. All the bonds between cations and anions together form sheets.
Volume 15.48 Å³/atom. Energy +20.0 meV/atom above DFT's lowest, where the learned potential had +26.5 above its own lowest of these.
On the final k-mesh, 10×6×3, the largest force is 0.025 eV/Å.
It is a metal, with 0.294 states per eV and atom at the Fermi level, whose weight in the atoms' spheres is 57% Ni d, 12% Si p, 10% In p, 8% In s and 6% Ni p.
The relaxation and the bands in r²SCAN+rVV10 took 13134 s on 16 CPU cores (AMD EPYC), not counting earlier runs of it.

S248, an ordered state, has 16 atoms in the cell that was calculated.
Relaxed:
Cm; a 26.624, b 3.807, c 4.706, α 90.0, β 93.9, γ 90.0
In 2a 0.393 0.000 0.086
In 2a 0.121 0.000 0.050
In 2a 0.092 0.500 0.534
In 2a 0.428 0.500 0.585
Si 2a 0.280 0.500 0.049
Si 2a 0.227 0.000 0.503
Si 2a 0.328 0.500 0.560
Si 2a 0.188 0.500 0.782
Si 2a 0.491 0.000 0.913
Si 2a 0.025 0.000 0.227
Ni 2a 0.492 0.000 0.409
Ni 2a 0.031 0.000 0.740
Ni 2a 0.304 0.000 0.798
Ni 2a 0.184 0.500 0.298
Ni 2a 0.220 0.000 0.002
Ni 2a 0.304 0.000 0.300
In has 1 to 4 Si at 2.68–3.17 Å; Ni has 4 to 6 Si at 2.27–2.49 Å; Si–Si contacts of 2.54–2.57 Å; Ni–Ni contacts of 2.34 Å.
By those neighbours, the In polyhedra share corners with one another and form sheets; the Ni polyhedra share corners, edges and faces with one another and form sheets. All the bonds between cations and anions together form a three-dimensional network.
Volume 14.87 Å³/atom. Energy +35.0 meV/atom above DFT's lowest, where the learned potential had +28.0 above its own lowest of these.
On the final k-mesh, 9×7×3, the largest force is 0.010 eV/Å.
It is a metal, with 0.318 states per eV and atom at the Fermi level, whose weight in the atoms' spheres is 56% Ni d, 12% Si p, 12% In p, 7% Ni p and 6% In s.
The relaxation and the bands in r²SCAN+rVV10 took 11699 s on 16 CPU cores (AMD EPYC).

S26, an ordered state, has 64 atoms in the cell that was calculated.
The relaxation didn't finish. Its last structure:
P1; a 3.748, b 4.743, c 55.093, α 92.2, β 90.8, γ 90.1
In 0.336 0.042 0.230
In 0.840 0.504 0.244
In 0.979 0.745 0.557
In 0.112 0.244 0.473
In 0.874 0.261 0.421
In 0.795 0.827 0.035
In 0.302 0.310 0.052
In 0.422 0.746 0.441
In 0.248 0.403 0.758
In 0.752 0.863 0.772
In 0.746 0.745 0.501
In 0.801 0.328 0.001
In 0.785 0.576 0.949
In 0.355 0.246 0.527
In 0.529 0.253 0.581
In 0.291 0.036 0.965
Si 0.354 0.583 0.319
Si 0.823 0.962 0.155
Si 0.326 0.430 0.179
Si 0.849 0.113 0.295
Si 0.346 0.822 0.275
Si 0.830 0.722 0.200
Si 0.818 0.419 0.128
Si 0.359 0.127 0.347
Si 0.863 0.606 0.370
Si 0.313 0.941 0.104
Si 0.809 0.655 0.082
Si 0.366 0.892 0.392
Si 0.266 0.945 0.847
Si 0.731 0.325 0.684
Si 0.239 0.792 0.706
Si 0.762 0.475 0.823
Si 0.258 0.182 0.802
Si 0.740 0.086 0.728
Si 0.724 0.796 0.657
Si 0.271 0.488 0.874
Si 0.775 0.963 0.898
Si 0.042 0.273 0.634
Si 0.035 0.761 0.608
Si 0.279 0.249 0.919
Ni 0.849 0.620 0.291
Ni 0.326 0.923 0.183
Ni 0.856 0.356 0.333
Ni 0.856 0.856 0.332
Ni 0.830 0.241 0.198
Ni 0.346 0.303 0.276
Ni 0.313 0.454 0.101
Ni 0.863 0.093 0.373
Ni 0.320 0.188 0.141
Ni 0.321 0.689 0.142
Ni 0.366 0.408 0.387
Ni 0.810 0.139 0.087
Ni 0.762 0.981 0.819
Ni 0.236 0.287 0.711
Ni 0.768 0.717 0.860
Ni 0.768 0.218 0.860
Ni 0.742 0.605 0.726
Ni 0.258 0.664 0.804
Ni 0.537 0.019 0.623
Ni 0.775 0.451 0.901
Ni 0.227 0.547 0.669
Ni 0.227 0.048 0.670
Ni 0.278 0.766 0.915
Ni 0.538 0.523 0.623
In has 0 to 6 Si at 2.71–3.48 Å (uncounted ones from 3.42); Ni has 5 or 6 Si at 2.28–2.66 Å; Si–Si contacts of 2.56–2.58 Å; Ni–Ni contacts of 2.35 Å.
By those neighbours, the In polyhedra share corners, edges and faces with one another and form isolated groups, chains and sheets; the Ni polyhedra share corners, edges and faces with one another and form sheets. All the bonds between cations and anions together form isolated groups and sheets.
Volume 15.29 Å³/atom. Energy +13.4 meV/atom above DFT's lowest, where the learned potential had +12.2 above its own lowest of these.
On the final k-mesh, 9×7×1, the largest force is 0.108 eV/Å.
It is a metal, with 0.323 states per eV and atom at the Fermi level, whose weight in the atoms' spheres is 55% Ni d, 12% In p, 11% Si p, 9% In s and 6% Ni p.
The relaxation and the bands in r²SCAN+rVV10 took 14654 s on 60 CPU cores (AMD EPYC), not counting earlier runs of it.

S3, an ordered state, has 64 atoms in the cell that was calculated.
Its relaxation, from the learned potential's structure, with the volume in Å³/atom, the pressure in GPa, the largest force in eV/Å and the energy in meV/atom above the last step's:
15.199 -0.59 0.227 +1.80
15.185 +0.09 0.072 +0.12
15.198 +0.17 0.051 +0.01
15.205 +0.16 0.054 +0.02
15.225 +0.19 0.014 +0.03
15.287 -0.74 0.029 +0.23
15.240 -0.47 0.026 +0.06
15.229 +0.58 0.036 +0.03
15.198 +0.03 0.027 +0.01
15.187 +6.14 0.141 -0.01
15.224 -0.53 0.091 +0.38
15.204 -0.05 0.021 0.00
The relaxation didn't finish. Its last structure:
P1; a 3.753, b 4.750, c 54.648, α 88.1, β 88.1, γ 90.0
In 0.614 0.955 0.232
In 0.107 0.495 0.246
In 0.943 0.294 0.579
In 0.995 0.946 0.475
In 0.020 0.765 0.423
In 0.209 0.163 0.035
In 0.702 0.681 0.053
In 0.510 0.317 0.443
In 0.855 0.569 0.756
In 0.348 0.110 0.771
In 0.482 0.529 0.501
In 0.236 0.659 0.001
In 0.259 0.408 0.949
In 0.968 0.112 0.527
In 0.453 0.742 0.559
In 0.752 0.949 0.965
Si 0.570 0.417 0.321
Si 0.152 0.034 0.157
Si 0.640 0.565 0.180
Si 0.082 0.885 0.298
Si 0.592 0.175 0.277
Si 0.129 0.275 0.201
Si 0.165 0.575 0.129
Si 0.556 0.874 0.349
Si 0.045 0.399 0.373
Si 0.677 0.053 0.105
Si 0.188 0.337 0.083
Si 0.534 0.114 0.395
Si 0.810 0.034 0.846
Si 0.392 0.645 0.681
Si 0.881 0.178 0.705
Si 0.322 0.503 0.822
Si 0.833 0.793 0.801
Si 0.370 0.888 0.725
Si 0.406 0.187 0.653
Si 0.796 0.492 0.874
Si 0.285 0.018 0.897
Si 0.918 0.661 0.629
Si 0.429 0.945 0.608
Si 0.774 0.734 0.919
Ni 0.084 0.377 0.293
Ni 0.637 0.073 0.184
Ni 0.063 0.644 0.335
Ni 0.063 0.144 0.335
Ni 0.130 0.756 0.199
Ni 0.591 0.694 0.278
Ni 0.678 0.540 0.102
Ni 0.043 0.913 0.376
Ni 0.659 0.806 0.143
Ni 0.659 0.306 0.143
Ni 0.537 0.596 0.390
Ni 0.186 0.854 0.087
Ni 0.324 0.995 0.818
Ni 0.878 0.686 0.709
Ni 0.303 0.262 0.859
Ni 0.303 0.762 0.859
Ni 0.371 0.369 0.724
Ni 0.832 0.311 0.803
Ni 0.920 0.147 0.626
Ni 0.283 0.530 0.901
Ni 0.899 0.417 0.667
Ni 0.899 0.917 0.667
Ni 0.776 0.216 0.915
Ni 0.426 0.463 0.612
In has 0 to 3 Si at 2.71–3.45 Å (uncounted ones from 3.41); Ni has 5 or 6 Si at 2.28–2.65 Å; Si–Si contacts of 2.57–2.58 Å.
By those neighbours, the In polyhedra share corners and edges with one another and form isolated groups and chains; the Ni polyhedra share corners, edges and faces with one another and form sheets. All the bonds between cations and anions together form isolated groups and sheets.

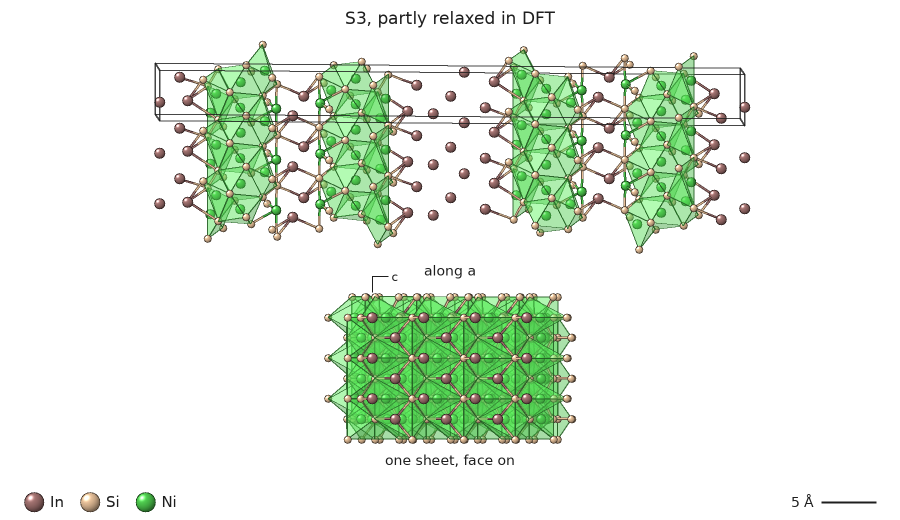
S3, partly relaxed in DFT, seen along a (above) and as one sheet, face on (below), with its conventional cell outlined. Polyhedra are drawn round Ni where four to nine neighbours enclose it.

Volume 15.20 Å³/atom. Energy +4.7 meV/atom above DFT's lowest, where the learned potential had +5.3 above its own lowest of these.
On the final k-mesh, 9×7×1, the largest force is 0.090 eV/Å.
It is a metal, with 0.308 states per eV and atom at the Fermi level, whose weight in the atoms' spheres is 56% Ni d, 12% In p, 11% Si p, 9% In s and 6% Ni p.
The relaxation and the bands in r²SCAN+rVV10 took 14161 s on 60 CPU cores (AMD EPYC), not counting earlier runs of it.
The density of states per eV and atom, smeared by 0.1 eV, against the energy in eV from the Fermi level. An orbital's share counts only what lies in the atoms' spheres. Energies with no states are left out. Columns: total, Si p, Ni d.
-8.0: 0.14 0.01 0.01
-7.8: 0.17 0.01 0.01
-7.6: 0.20 0.02 0.01
-7.4: 0.25 0.02 0.02
-7.2: 0.25 0.02 0.02
-7.0: 0.24 0.02 0.02
-6.8: 0.21 0.02 0.02
-6.6: 0.27 0.03 0.03
-6.4: 0.33 0.04 0.05
-6.2: 0.37 0.05 0.06
-6.0: 0.35 0.04 0.06
-5.8: 0.38 0.04 0.07
-5.6: 0.41 0.05 0.09
-5.4: 0.46 0.05 0.13
-5.2: 0.54 0.06 0.18
-5.0: 0.60 0.07 0.22
-4.8: 0.72 0.08 0.29
-4.6: 0.68 0.08 0.28
-4.4: 0.77 0.08 0.34
-4.2: 0.79 0.07 0.39
-4.0: 0.75 0.06 0.40
-3.8: 0.81 0.05 0.46
-3.6: 1.05 0.05 0.68
-3.4: 1.17 0.04 0.79
-3.2: 1.02 0.04 0.70
-3.0: 1.12 0.04 0.77
-2.8: 1.21 0.04 0.85
-2.6: 1.42 0.04 1.06
-2.4: 1.51 0.03 1.17
-2.2: 1.24 0.02 0.96
-2.0: 1.15 0.02 0.90
-1.8: 1.12 0.02 0.89
-1.6: 1.01 0.02 0.75
-1.4: 0.71 0.02 0.47
-1.2: 0.54 0.02 0.33
-1.0: 0.51 0.02 0.29
-0.8: 0.46 0.03 0.24
-0.6: 0.48 0.03 0.26
-0.4: 0.43 0.03 0.22
-0.2: 0.31 0.02 0.13
0.0: 0.30 0.02 0.12
0.2: 0.32 0.03 0.12
0.4: 0.27 0.02 0.10
0.6: 0.32 0.03 0.11
0.8: 0.37 0.03 0.12
1.0: 0.36 0.03 0.11
1.2: 0.33 0.03 0.09
1.4: 0.37 0.03 0.10
1.6: 0.37 0.03 0.10
1.8: 0.38 0.03 0.09
2.0: 0.37 0.03 0.09
2.2: 0.39 0.04 0.09
2.4: 0.41 0.04 0.09
2.6: 0.46 0.05 0.09
2.8: 0.41 0.04 0.08
3.0: 0.41 0.04 0.07
3.2: 0.41 0.05 0.07
3.4: 0.43 0.05 0.07
3.6: 0.42 0.05 0.07
3.8: 0.41 0.05 0.06
4.0: 0.38 0.05 0.05
4.2: 0.44 0.05 0.06

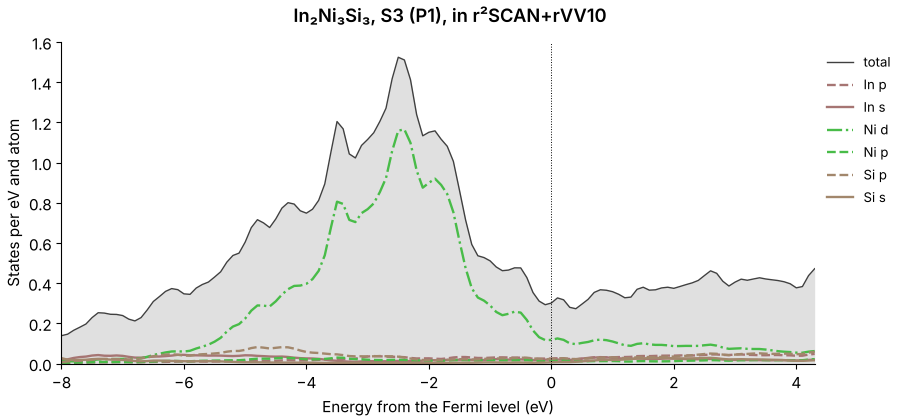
Density of states of S3, smeared by 0.1 eV. It is a metal. No bands along a path were calculated for this cell of 64 atoms.

S33, an ordered state, has 16 atoms in the cell that was calculated.
The relaxation didn't finish. Its last structure:
Pmc21; a 3.758, b 13.874, c 4.684, α 90.0, β 90.0, γ 90.0
In 2b 0.500 0.076 0.138
In 2a 0.000 0.142 0.619
Si 2b 0.500 0.555 0.184
Si 2a 0.000 0.350 0.223
Si 2b 0.500 0.732 0.436
Ni 2a 0.000 0.661 0.229
Ni 2a 0.000 0.500 0.952
Ni 2b 0.500 0.280 0.422
In has 1 or 3 Si at 2.82–3.42 Å; Ni has 5 or 6 Si at 2.28–2.61 Å; Si–Si contacts of 2.58 Å; Ni–Ni contacts of 2.34 Å.
By those neighbours, the In polyhedra share corners with one another and form chains; the Ni polyhedra share corners, edges and faces with one another and form sheets. All the bonds between cations and anions together form sheets.
Volume 15.27 Å³/atom. Energy +11.1 meV/atom above DFT's lowest, where the learned potential had +13.9 above its own lowest of these.
On the final k-mesh, 9×7×3, the largest force is 0.006 eV/Å.
It is a metal, with 0.317 states per eV and atom at the Fermi level, whose weight in the atoms' spheres is 57% Ni d, 11% Si p, 11% In p, 9% In s and 6% Ni p.
The relaxation and the bands in r²SCAN+rVV10 took 8046 s on 16 CPU cores (AMD EPYC), not counting earlier runs of it.

S4, an ordered state, has 64 atoms in the cell that was calculated.
Its relaxation, from the learned potential's structure, with the volume in Å³/atom, the pressure in GPa, the largest force in eV/Å and the energy in meV/atom above the last step's:
15.264 -0.71 0.249 +2.01
15.231 +0.18 0.056 +0.35
15.248 +0.22 0.043 +0.14
15.248 -0.02 0.045 +0.14
15.242 +0.06 0.033 0.00
The relaxation didn't finish. Its last structure:
P1; a 4.785, b 7.506, c 27.179, α 92.3, β 90.3, γ 90.1
In 0.489 0.234 0.498
In 0.816 0.704 0.953
In 0.167 0.762 0.043
In 0.028 0.174 0.052
In 0.305 0.189 0.150
In 0.261 0.553 0.880
In 0.675 0.278 0.846
In 0.719 0.914 0.115
In 0.486 0.029 0.982
In 0.489 0.734 0.498
In 0.953 0.292 0.944
In 0.495 0.437 0.014
In 0.263 0.680 0.150
In 0.234 0.013 0.879
In 0.717 0.786 0.846
In 0.746 0.454 0.117
Si 0.711 0.964 0.356
Si 0.267 0.503 0.640
Si 0.758 0.247 0.593
Si 0.220 0.221 0.403
Si 0.964 0.978 0.453
Si 0.014 0.489 0.543
Si 0.745 0.511 0.696
Si 0.233 0.956 0.300
Si 0.685 0.198 0.253
Si 0.294 0.268 0.743
Si 0.016 0.524 0.786
Si 0.963 0.942 0.210
Si 0.710 0.464 0.356
Si 0.268 0.003 0.640
Si 0.758 0.747 0.592
Si 0.219 0.720 0.404
Si 0.964 0.477 0.453
Si 0.014 0.990 0.543
Si 0.742 0.011 0.696
Si 0.236 0.456 0.300
Si 0.687 0.700 0.254
Si 0.292 0.767 0.742
Si 0.015 0.024 0.784
Si 0.964 0.442 0.212
Ni 0.756 0.222 0.414
Ni 0.221 0.245 0.582
Ni 0.466 0.210 0.330
Ni 0.964 0.210 0.328
Ni 0.537 0.493 0.564
Ni 0.441 0.975 0.432
Ni 0.805 0.269 0.751
Ni 0.174 0.197 0.245
Ni 0.513 0.257 0.666
Ni 0.014 0.257 0.668
Ni 0.484 0.942 0.218
Ni 0.495 0.524 0.778
Ni 0.756 0.723 0.414
Ni 0.222 0.745 0.582
Ni 0.465 0.711 0.331
Ni 0.963 0.710 0.329
Ni 0.537 0.993 0.564
Ni 0.441 0.475 0.432
Ni 0.803 0.769 0.749
Ni 0.176 0.698 0.247
Ni 0.513 0.756 0.665
Ni 0.015 0.757 0.667
Ni 0.487 0.445 0.217
Ni 0.492 0.022 0.779
In has 0 to 10 Si at 2.78–3.37 Å (uncounted ones from 3.47); Ni has 5 or 6 Si at 2.24–2.58 Å; Si–Si contacts of 2.47–2.58 Å.
By those neighbours, the In polyhedra share corners, edges and faces with one another and form isolated groups, chains and sheets; the Ni polyhedra share corners, edges and faces with one another and form sheets. All the bonds between cations and anions together form isolated groups and sheets.

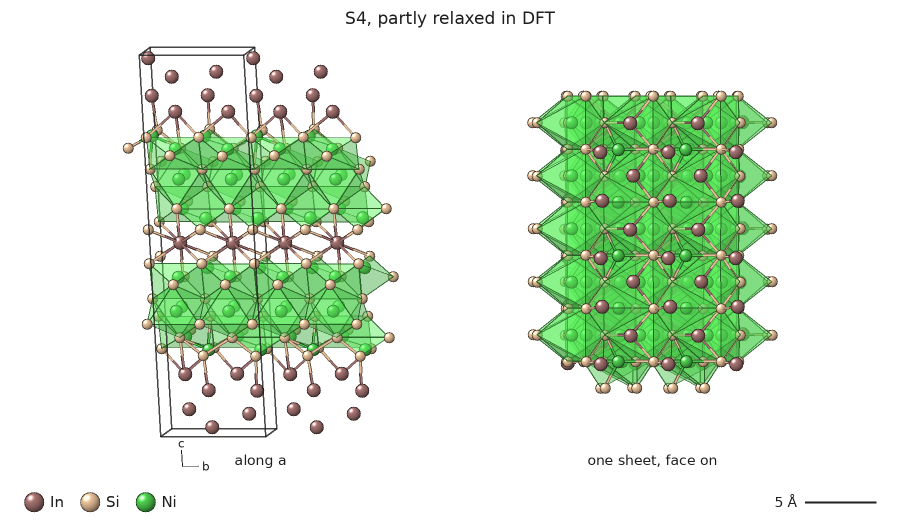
S4, partly relaxed in DFT, seen along a (left) and as one sheet, face on (right), with its conventional cell outlined. Polyhedra are drawn round Ni where four to nine neighbours enclose it.

Volume 15.24 Å³/atom. Energy +8.4 meV/atom above DFT's lowest, where the learned potential had +7.3 above its own lowest of these.
On the final k-mesh, 7×5×2, the largest force is 0.126 eV/Å.
It is a metal, with 0.321 states per eV and atom at the Fermi level, whose weight in the atoms' spheres is 54% Ni d, 12% In p, 10% Si p, 10% In s and 7% Ni p.
The relaxation and the bands in r²SCAN+rVV10 took 42921 s on 16 CPU cores (AMD EPYC), not counting earlier runs of it.
The density of states per eV and atom, smeared by 0.1 eV, against the energy in eV from the Fermi level. An orbital's share counts only what lies in the atoms' spheres. Energies with no states are left out. Columns: total, Si p, Ni d.
-8.0: 0.20 0.01 0.02
-7.8: 0.17 0.01 0.01
-7.6: 0.19 0.01 0.01
-7.4: 0.24 0.02 0.02
-7.2: 0.21 0.02 0.02
-7.0: 0.26 0.02 0.03
-6.8: 0.28 0.03 0.03
-6.6: 0.24 0.03 0.03
-6.4: 0.32 0.04 0.05
-6.2: 0.30 0.04 0.05
-6.0: 0.35 0.04 0.06
-5.8: 0.37 0.04 0.07
-5.6: 0.41 0.05 0.09
-5.4: 0.42 0.05 0.11
-5.2: 0.50 0.06 0.16
-5.0: 0.57 0.06 0.20
-4.8: 0.69 0.08 0.27
-4.6: 0.74 0.08 0.31
-4.4: 0.72 0.08 0.31
-4.2: 0.73 0.07 0.35
-4.0: 0.84 0.07 0.45
-3.8: 0.84 0.05 0.48
-3.6: 0.93 0.04 0.57
-3.4: 1.22 0.05 0.81
-3.2: 1.01 0.03 0.70
-3.0: 1.08 0.03 0.76
-2.8: 1.24 0.04 0.89
-2.6: 1.34 0.04 0.99
-2.4: 1.49 0.03 1.13
-2.2: 1.44 0.03 1.11
-2.0: 1.27 0.02 1.00
-1.8: 1.26 0.02 0.99
-1.6: 0.97 0.02 0.72
-1.4: 0.69 0.02 0.46
-1.2: 0.53 0.02 0.31
-1.0: 0.49 0.02 0.27
-0.8: 0.43 0.02 0.22
-0.6: 0.47 0.03 0.26
-0.4: 0.43 0.03 0.21
-0.2: 0.34 0.02 0.14
0.0: 0.32 0.02 0.12
0.2: 0.31 0.02 0.11
0.4: 0.33 0.03 0.11
0.6: 0.27 0.02 0.09
0.8: 0.31 0.02 0.10
1.0: 0.36 0.03 0.11
1.2: 0.33 0.03 0.09
1.4: 0.36 0.03 0.10
1.6: 0.36 0.03 0.09
1.8: 0.39 0.03 0.10
2.0: 0.40 0.04 0.10
2.2: 0.39 0.04 0.09
2.4: 0.39 0.04 0.08
2.6: 0.43 0.05 0.09
2.8: 0.41 0.05 0.08
3.0: 0.44 0.05 0.08
3.2: 0.42 0.05 0.08
3.4: 0.41 0.05 0.07
3.6: 0.41 0.05 0.07
3.8: 0.42 0.05 0.06
4.0: 0.44 0.06 0.06
4.2: 0.41 0.05 0.06
4.4: 0.42 0.05 0.05
4.6: 0.41 0.05 0.05
4.8: 0.42 0.05 0.05

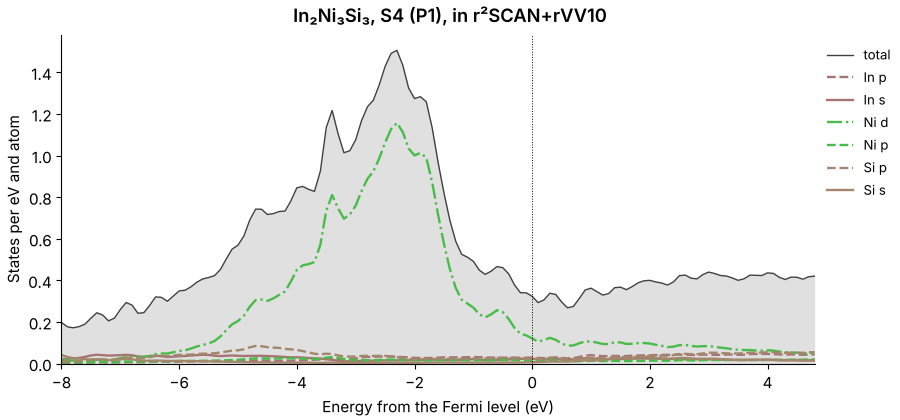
Density of states of S4, smeared by 0.1 eV. It is a metal. No bands along a path were calculated for this cell of 64 atoms.

S5, an ordered state, has 16 atoms in the cell that was calculated.
Its relaxation, from the learned potential's structure, with the volume in Å³/atom, the pressure in GPa, the largest force in eV/Å and the energy in meV/atom above the last step's:
14.984 -0.68 0.225 +1.37
14.959 +0.20 0.059 -0.19
14.950 +0.01 0.029 -0.34
14.947 +0.03 0.021 -0.32
14.960 +0.40 0.028 -0.36
15.002 -0.31 0.030 -0.30
14.981 -0.03 0.014 -0.35
14.981 -0.24 0.090 +0.70
14.976 +0.06 0.028 -0.02
14.985 +0.28 0.015 -0.13
15.093 -0.36 0.061 +0.28
15.031 +0.05 0.047 -0.19
15.031 -0.52 0.120 +0.98
14.867 +0.53 0.034 +0.23
14.940 +0.36 0.063 0.00
14.990 -0.17 0.023 -0.34
14.957 +0.07 0.013 -0.39
14.957 +0.03 0.090 +0.68
14.989 +0.07 0.027 -0.05
15.002 +0.27 0.017 -0.16
15.136 -0.61 0.087 +0.61
15.047 -0.03 0.030 -0.20
15.049 +0.32 0.018 -0.20
15.071 +0.12 0.019 -0.18
15.106 -0.01 0.034 -0.15
15.085 -2.94 0.011 -0.18
15.066 -0.33 0.053 0.00
The relaxation didn't finish. Its last structure:
C2/m; a 26.951, b 3.768, c 4.744, α 90.0, β 92.0, γ 90.0
In 4i 0.287 0.000 0.670
In 4i 0.181 0.000 0.869
Si 4i 0.028 0.500 0.767
Si 4i 0.424 0.500 0.753
Si 4i 0.119 0.500 0.539
Ni 4i 0.084 0.000 0.738
Ni 2a 0.000 0.000 0.000
Ni 2c 0.000 0.000 0.500
Ni 4i 0.388 0.000 0.946
In has 1 or 3 Si at 2.75–3.40 Å; Ni has 5 or 6 Si at 2.30–2.61 Å.
By those neighbours, the In polyhedra share corners with one another and form chains; the Ni polyhedra share corners, edges and faces with one another and form sheets. All the bonds between cations and anions together form sheets.

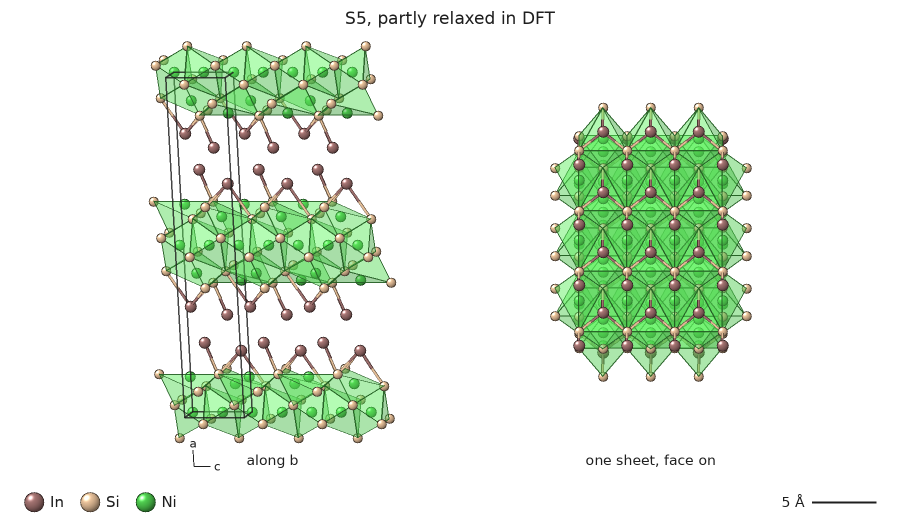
S5, partly relaxed in DFT, seen along b (left) and as one sheet, face on (right), with its conventional cell outlined. Polyhedra are drawn round Ni.

Volume 15.05 Å³/atom. Energy +8.2 meV/atom above DFT's lowest, where the learned potential had +7.6 above its own lowest of these.
On the final k-mesh, 9×7×3, the largest force is 0.016 eV/Å.
It is a metal, with 0.321 states per eV and atom at the Fermi level, whose weight in the atoms' spheres is 55% Ni d, 12% In s, 11% Si p, 10% In p and 5% Ni p.
The relaxation and the bands in r²SCAN+rVV10 took 14343 s on 16 CPU cores (AMD EPYC), not counting earlier runs of it.
The bands nearest the Fermi level, in eV from it:
Γ: -1.67 -1.54 -1.54 -1.39 -0.98 -0.83 -0.61 -0.58 0.46 0.66 1.08 1.66 1.81 1.94 2.31 2.31
C: -2.08 -1.86 -1.80 -1.67 -1.62 -1.58 -1.54 -0.59 -0.20 -0.20 0.41 0.50 1.07 1.11 1.47 1.58
C_2: -2.08 -1.86 -1.80 -1.67 -1.62 -1.58 -1.54 -0.59 -0.20 -0.20 0.41 0.50 1.07 1.11 1.47 1.58
Y_2: -1.71 -1.69 -1.51 -1.34 -0.91 -0.74 -0.48 -0.18 0.33 0.57 1.10 1.11 1.33 1.78 2.04 2.51
M_2: -1.52 -1.23 -0.85 -0.03 0.12 0.27 0.91 1.04 1.21 1.22 1.54 1.84 2.12 2.37 2.62 2.66
D: -2.14 -1.92 -1.89 -1.88 -1.76 -1.74 -1.48 -1.26 -1.12 -0.97 -0.84 0.02 0.40 1.21 1.39 2.01
D_2: -2.14 -1.92 -1.89 -1.88 -1.76 -1.74 -1.48 -1.26 -1.12 -0.97 -0.84 0.02 0.40 1.21 1.39 2.01
A: -1.50 -0.94 -0.75 -0.24 -0.11 -0.01 0.26 1.02 1.18 1.48 1.54 2.49 2.49 2.60 2.76 2.87
L_2: -2.10 -1.93 -1.90 -1.86 -1.76 -1.74 -1.49 -1.26 -1.12 -0.99 -0.82 0.10 0.46 0.85 1.67 1.89
V_2: -2.07 -1.86 -1.80 -1.66 -1.64 -1.58 -1.54 -0.59 -0.25 -0.17 0.44 0.50 1.00 1.13 1.48 1.57
0.25 of the way from Γ to C: -1.68 -1.56 -1.48 -1.44 -1.27 -0.91 -0.64 -0.59 -0.46 0.66 0.96 1.09 1.84 2.07 2.72 2.79
0.5 of the way from Γ to C: -1.76 -1.63 -1.58 -1.55 -1.40 -1.35 -1.08 -0.73 -0.51 0.04 0.46 1.01 1.12 1.60 2.01 2.48
0.75 of the way from Γ to C: -2.04 -1.79 -1.69 -1.67 -1.56 -1.49 -1.28 -0.67 -0.54 -0.11 0.00 0.57 1.15 1.53 1.58 1.94
0.25 of the way from C_2 to Y_2: -1.98 -1.78 -1.78 -1.70 -1.52 -1.36 -1.19 -0.76 -0.39 -0.15 0.29 0.77 1.27 1.36 1.61 1.63
0.5 of the way from C_2 to Y_2: -1.76 -1.68 -1.66 -1.53 -1.43 -1.09 -1.05 -0.74 -0.49 0.16 0.69 0.86 1.10 1.73 2.13 2.27
0.75 of the way from C_2 to Y_2: -1.68 -1.66 -1.52 -1.34 -1.10 -1.00 -0.56 -0.31 -0.28 0.67 1.04 1.13 1.17 1.82 1.90 2.30
0.25 of the way from Y_2 to Γ: -1.71 -1.65 -1.51 -1.35 -0.92 -0.74 -0.51 -0.30 0.35 0.75 0.98 1.21 1.37 1.84 2.01 2.48
0.5 of the way from Y_2 to Γ: -1.69 -1.60 -1.52 -1.37 -0.94 -0.75 -0.57 -0.45 0.39 0.76 1.16 1.25 1.54 1.92 1.94 2.45
0.75 of the way from Y_2 to Γ: -1.68 -1.56 -1.53 -1.38 -0.97 -0.80 -0.62 -0.54 0.44 0.68 1.10 1.57 1.83 1.84 2.00 2.44
0.25 of the way from Γ to M_2: -1.57 -1.48 -1.37 -1.09 -0.86 -0.81 -0.54 -0.01 0.61 1.02 1.11 1.53 1.80 1.95 2.17 2.32
0.5 of the way from Γ to M_2: -1.47 -1.09 -1.08 -0.71 -0.60 -0.50 0.13 0.69 0.98 1.04 1.25 1.56 2.03 2.21 2.50 2.57
0.75 of the way from Γ to M_2: -1.50 -1.12 -0.83 -0.53 -0.24 0.04 0.95 1.21 1.26 1.40 1.62 1.64 2.01 2.04 2.14 2.66
0.25 of the way from M_2 to D: -1.57 -1.26 -0.89 -0.67 -0.47 0.04 0.13 0.31 0.74 1.06 1.32 1.47 1.66 2.14 2.46 2.79
0.5 of the way from M_2 to D: -1.81 -1.50 -1.43 -1.22 -1.03 -0.94 -0.84 -0.65 -0.43 0.29 0.33 0.62 1.08 1.50 1.74 2.35
0.75 of the way from M_2 to D: -2.01 -1.82 -1.79 -1.71 -1.46 -1.39 -1.33 -1.26 -1.17 -0.59 -0.50 -0.12 0.28 1.60 1.89 2.53
0.25 of the way from D_2 to A: -2.00 -1.91 -1.76 -1.71 -1.57 -1.56 -1.34 -1.22 -1.19 -0.49 -0.35 0.40 0.57 0.81 1.02 1.99
0.5 of the way from D_2 to A: -1.76 -1.53 -1.49 -1.26 -0.96 -0.83 -0.73 -0.69 -0.30 -0.14 -0.01 0.41 0.54 1.49 1.99 2.88
0.75 of the way from D_2 to A: -1.54 -0.95 -0.76 -0.73 -0.52 -0.23 -0.19 0.19 0.22 0.94 1.22 1.49 1.97 2.54 2.70 2.82
0.25 of the way from A to Γ: -1.50 -1.06 -0.67 -0.51 -0.28 0.00 0.24 1.10 1.27 1.57 1.69 1.89 2.09 2.12 2.33 2.75
0.5 of the way from A to Γ: -1.50 -1.21 -1.08 -0.76 -0.52 -0.26 0.10 0.71 1.04 1.05 1.17 1.62 1.99 2.25 2.35 2.41
0.75 of the way from A to Γ: -1.59 -1.48 -1.45 -1.08 -0.86 -0.85 -0.52 0.03 0.62 0.94 1.29 1.60 1.70 1.92 2.11 2.45
0.25 of the way from L_2 to Γ: -2.00 -1.82 -1.80 -1.70 -1.63 -1.43 -1.30 -1.11 -0.96 -0.85 -0.07 0.17 0.55 0.96 1.25 2.46
0.5 of the way from L_2 to Γ: -1.71 -1.67 -1.51 -1.18 -1.10 -1.06 -0.94 -0.67 -0.43 -0.04 0.76 0.91 1.09 1.55 1.73 2.31
0.75 of the way from L_2 to Γ: -1.61 -1.55 -1.42 -1.23 -1.01 -0.91 -0.51 -0.38 -0.23 0.71 1.13 1.49 1.79 2.02 2.27 2.39
0.25 of the way from Γ to V_2: -1.68 -1.56 -1.49 -1.42 -1.27 -0.89 -0.65 -0.58 -0.43 0.68 0.95 1.12 1.84 2.02 2.63 2.79
0.5 of the way from Γ to V_2: -1.76 -1.63 -1.60 -1.51 -1.44 -1.29 -1.03 -0.77 -0.50 0.09 0.48 1.00 1.18 1.63 2.05 2.47
0.75 of the way from Γ to V_2: -2.02 -1.79 -1.73 -1.67 -1.55 -1.44 -1.23 -0.71 -0.48 -0.08 0.01 0.63 1.18 1.49 1.56 1.87
The density of states per eV and atom, smeared by 0.1 eV, against the energy in eV from the Fermi level. An orbital's share counts only what lies in the atoms' spheres. Energies with no states are left out. Columns: total, Si p, Ni d, In p.
-8.0: 0.13 0.01 0.01 0.00
-7.8: 0.18 0.01 0.01 0.00
-7.6: 0.23 0.02 0.02 0.01
-7.4: 0.21 0.02 0.02 0.01
-7.2: 0.23 0.02 0.02 0.01
-7.0: 0.23 0.02 0.02 0.01
-6.8: 0.24 0.03 0.03 0.01
-6.6: 0.30 0.03 0.04 0.01
-6.4: 0.30 0.04 0.04 0.01
-6.2: 0.37 0.05 0.06 0.01
-6.0: 0.32 0.04 0.05 0.01
-5.8: 0.39 0.04 0.07 0.01
-5.6: 0.40 0.05 0.09 0.01
-5.4: 0.48 0.06 0.13 0.01
-5.2: 0.51 0.06 0.17 0.01
-5.0: 0.57 0.06 0.21 0.01
-4.8: 0.70 0.08 0.28 0.01
-4.6: 0.72 0.08 0.30 0.01
-4.4: 0.73 0.08 0.32 0.01
-4.2: 0.73 0.07 0.36 0.01
-4.0: 0.80 0.06 0.42 0.02
-3.8: 0.82 0.06 0.46 0.02
-3.6: 0.92 0.04 0.59 0.02
-3.4: 1.19 0.04 0.80 0.03
-3.2: 1.06 0.04 0.70 0.04
-3.0: 1.23 0.04 0.81 0.05
-2.8: 1.11 0.04 0.77 0.04
-2.6: 1.25 0.03 0.93 0.03
-2.4: 1.51 0.03 1.18 0.03
-2.2: 1.39 0.02 1.09 0.03
-2.0: 1.11 0.02 0.87 0.02
-1.8: 1.20 0.02 0.96 0.03
-1.6: 1.03 0.02 0.78 0.03
-1.4: 0.74 0.02 0.51 0.03
-1.2: 0.55 0.02 0.35 0.02
-1.0: 0.53 0.03 0.30 0.03
-0.8: 0.46 0.03 0.25 0.03
-0.6: 0.42 0.02 0.23 0.03
-0.4: 0.48 0.03 0.26 0.03
-0.2: 0.33 0.03 0.14 0.02
0.0: 0.32 0.02 0.13 0.02
0.2: 0.31 0.03 0.11 0.02
0.4: 0.31 0.03 0.11 0.02
0.6: 0.36 0.03 0.11 0.03
0.8: 0.34 0.03 0.10 0.03
1.0: 0.37 0.03 0.11 0.04
1.2: 0.34 0.03 0.09 0.04
1.4: 0.36 0.03 0.09 0.04
1.6: 0.37 0.03 0.10 0.04
1.8: 0.38 0.03 0.09 0.04
2.0: 0.33 0.03 0.08 0.04
2.2: 0.36 0.04 0.08 0.04
2.4: 0.39 0.04 0.09 0.04
2.6: 0.47 0.05 0.10 0.05
2.8: 0.39 0.04 0.08 0.04
3.0: 0.35 0.04 0.07 0.04
3.2: 0.39 0.05 0.07 0.04
3.4: 0.49 0.06 0.08 0.05
3.6: 0.42 0.05 0.07 0.05
3.8: 0.39 0.04 0.06 0.04
4.0: 0.40 0.05 0.06 0.04
4.2: 0.42 0.05 0.06 0.04
4.4: 0.42 0.05 0.05 0.04
4.6: 0.50 0.06 0.06 0.05
4.8: 0.39 0.05 0.05 0.04
5.0: 0.47 0.06 0.05 0.04
5.2: 0.41 0.05 0.04 0.04
5.4: 0.46 0.06 0.05 0.05

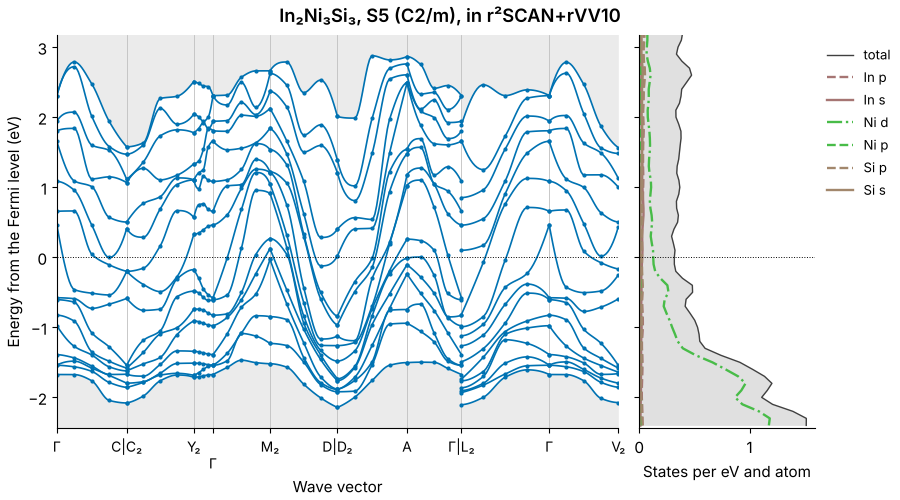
Bands and density of states of S5, in its cell of 16 atoms. It is a metal. Dots are calculated levels and lines join them in order of energy; only 16 bands round the Fermi level were kept, and any others lie in the grey areas.

S56, an ordered state, has 16 atoms in the cell that was calculated.
Relaxed:
P1; a 4.325, b 4.388, c 12.757, α 98.4, β 93.8, γ 90.6
In 0.558 0.182 0.591
In 0.887 0.824 0.411
In 0.351 0.326 0.365
In 0.090 0.678 0.632
Si 0.784 0.863 0.033
Si 0.269 0.138 0.968
Si 0.523 0.736 0.221
Si 0.925 0.264 0.781
Si 0.995 0.419 0.154
Si 0.436 0.581 0.846
Ni 0.767 0.343 0.965
Ni 0.281 0.657 0.034
Ni 0.942 0.800 0.858
Ni 0.503 0.198 0.142
Ni 0.424 0.055 0.791
Ni 0.022 0.943 0.208
In has 1 or 3 Si at 2.78–3.11 Å; Ni has 5 to 7 Si at 2.29–2.52 Å.
By those neighbours, the In polyhedra share corners with one another and form chains; the Ni polyhedra share corners, edges and faces with one another and form sheets. All the bonds between cations and anions together form sheets.
Volume 14.93 Å³/atom. Energy +20.2 meV/atom above DFT's lowest, where the learned potential had +17.6 above its own lowest of these.
On the final k-mesh, 8×8×3, the largest force is 0.068 eV/Å.
It is a metal, with 0.307 states per eV and atom at the Fermi level, whose weight in the atoms' spheres is 56% Ni d, 11% In p, 11% Si p, 9% In s and 5% Ni p.
The relaxation and the bands in r²SCAN+rVV10 took 6392 s on 16 CPU cores (AMD EPYC), not counting earlier runs of it.

S6, an ordered state of polymorph S7, has 64 atoms in the cell that was calculated.
Its relaxation, from the learned potential's structure, with the volume in Å³/atom, the pressure in GPa, the largest force in eV/Å and the energy in meV/atom above the last step's:
15.276 -0.59 0.152 +2.08
15.318 0.00 0.100 +0.41
15.318 +0.08 0.093 +0.41
15.333 +0.04 0.061 +0.12
15.360 +0.02 0.028 0.00
The relaxation didn't finish. Its last structure:
P-1; a 6.023, b 6.028, c 27.933, α 89.0, β 83.9, γ 77.1
In 2i 0.528 0.292 0.036
In 2i 0.971 0.209 0.964
In 2i 0.464 0.186 0.933
In 2i 0.036 0.313 0.068
In 2i 0.963 0.969 0.550
In 2i 0.547 0.522 0.450
In 2i 0.542 0.009 0.424
In 2i 0.952 0.486 0.576
Si 2i 0.822 0.967 0.783
Si 2i 0.678 0.533 0.217
Si 2i 0.686 0.016 0.170
Si 2i 0.814 0.484 0.830
Si 2i 0.903 0.094 0.872
Si 2i 0.597 0.406 0.128
Si 2i 0.390 0.274 0.272
Si 2i 0.110 0.226 0.728
Si 2i 0.616 0.207 0.681
Si 2i 0.884 0.293 0.319
Si 2i 0.472 0.402 0.360
Si 2i 0.028 0.098 0.640
Ni 2i 0.566 0.239 0.837
Ni 2i 0.934 0.261 0.163
Ni 2i 0.466 0.096 0.756
Ni 2i 0.715 0.346 0.756
Ni 2i 0.353 0.164 0.135
Ni 2i 0.147 0.336 0.865
Ni 2i 0.635 0.047 0.325
Ni 2i 0.865 0.453 0.675
Ni 2i 0.034 0.404 0.244
Ni 2i 0.785 0.154 0.244
Ni 2i 0.784 0.856 0.646
Ni 2i 0.716 0.644 0.354
In has 1 to 3 Si at 2.74–3.42 Å; Ni has 5 or 6 Si at 2.28–2.62 Å; Si–Si contacts of 2.57–2.58 Å; Ni–Ni contacts of 2.36 Å.
By those neighbours, the In polyhedra share corners with one another and form chains; the Ni polyhedra share corners, edges and faces with one another and form sheets. All the bonds between cations and anions together form sheets.

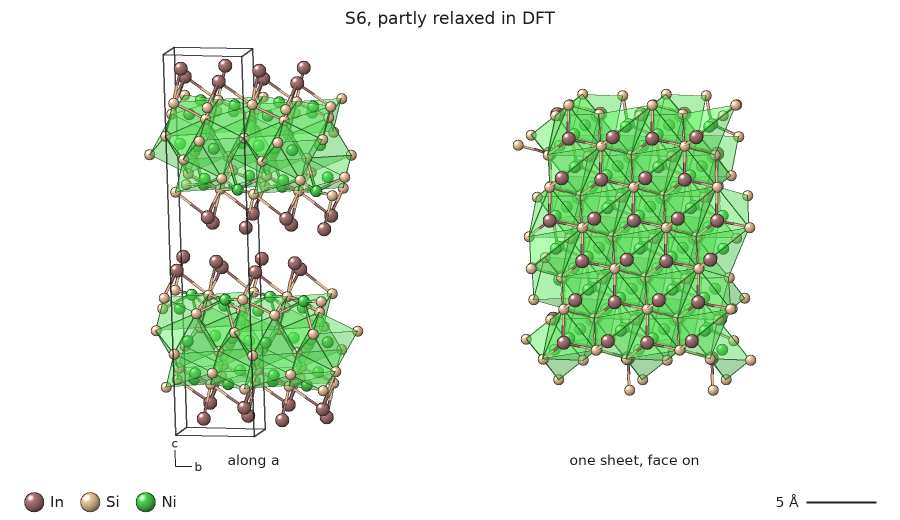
S6, partly relaxed in DFT, seen along a (left) and as one sheet, face on (right), with its conventional cell outlined. Polyhedra are drawn round Ni where four to nine neighbours enclose it.

Volume 15.36 Å³/atom. Energy +6.5 meV/atom above DFT's lowest, where the learned potential had +9.6 above its own lowest of these.
On the final k-mesh, 6×6×2, the largest force is 0.096 eV/Å.
It is a metal, with 0.332 states per eV and atom at the Fermi level, whose weight in the atoms' spheres is 57% Ni d, 12% Si p, 10% In p, 9% In s and 6% Ni p.
The relaxation and the bands in r²SCAN+rVV10 took 23173 s on 16 CPU cores (AMD EPYC), not counting earlier runs of it.
The density of states per eV and atom, smeared by 0.1 eV, against the energy in eV from the Fermi level. An orbital's share counts only what lies in the atoms' spheres. Energies with no states are left out. Columns: total, Si p, Ni d.
-8.0: 0.12 0.01 0.01
-7.8: 0.13 0.01 0.01
-7.6: 0.20 0.02 0.01
-7.4: 0.21 0.02 0.02
-7.2: 0.22 0.02 0.02
-7.0: 0.26 0.03 0.03
-6.8: 0.27 0.03 0.03
-6.6: 0.25 0.03 0.03
-6.4: 0.32 0.04 0.05
-6.2: 0.35 0.04 0.06
-6.0: 0.31 0.04 0.05
-5.8: 0.39 0.05 0.08
-5.6: 0.39 0.05 0.09
-5.4: 0.45 0.05 0.12
-5.2: 0.55 0.06 0.18
-5.0: 0.55 0.06 0.20
-4.8: 0.67 0.08 0.27
-4.6: 0.73 0.08 0.31
-4.4: 0.72 0.08 0.32
-4.2: 0.73 0.07 0.35
-4.0: 0.78 0.07 0.41
-3.8: 0.82 0.06 0.46
-3.6: 0.86 0.04 0.53
-3.4: 1.20 0.04 0.80
-3.2: 1.04 0.04 0.70
-3.0: 1.18 0.04 0.79
-2.8: 1.11 0.04 0.76
-2.6: 1.23 0.04 0.90
-2.4: 1.48 0.03 1.13
-2.2: 1.40 0.03 1.08
-2.0: 1.11 0.02 0.86
-1.8: 1.25 0.02 0.99
-1.6: 1.10 0.02 0.84
-1.4: 0.84 0.02 0.59
-1.2: 0.60 0.02 0.38
-1.0: 0.50 0.02 0.29
-0.8: 0.49 0.03 0.25
-0.6: 0.45 0.03 0.23
-0.4: 0.50 0.03 0.26
-0.2: 0.36 0.03 0.17
0.0: 0.34 0.03 0.14
0.2: 0.28 0.02 0.11
0.4: 0.28 0.02 0.10
0.6: 0.33 0.03 0.10
0.8: 0.30 0.03 0.09
1.0: 0.32 0.03 0.09
1.2: 0.39 0.03 0.11
1.4: 0.32 0.03 0.09
1.6: 0.32 0.03 0.08
1.8: 0.39 0.04 0.10
2.0: 0.38 0.04 0.10
2.2: 0.38 0.04 0.09
2.4: 0.38 0.04 0.08
2.6: 0.38 0.04 0.08
2.8: 0.42 0.04 0.08
3.0: 0.42 0.05 0.08
3.2: 0.42 0.05 0.08
3.4: 0.46 0.05 0.08
3.6: 0.44 0.05 0.07
3.8: 0.40 0.05 0.06
4.0: 0.40 0.05 0.06
4.2: 0.42 0.05 0.06
4.4: 0.47 0.06 0.06
4.6: 0.46 0.06 0.06

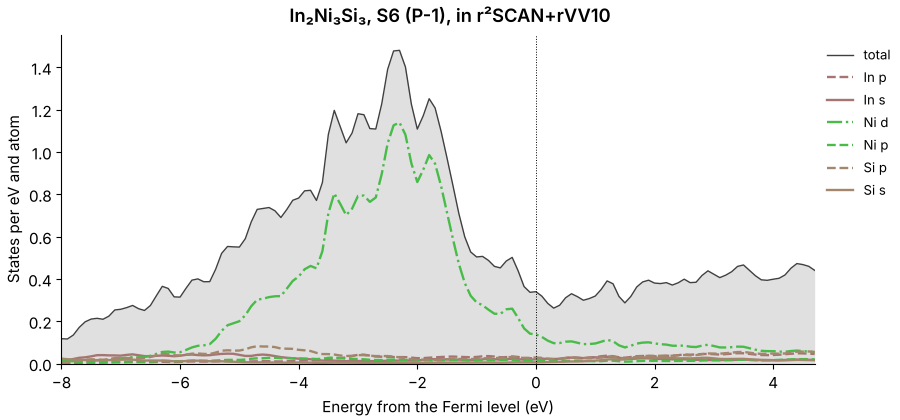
Density of states of S6, smeared by 0.1 eV. It is a metal. No bands along a path were calculated for this cell of 64 atoms.

S7, an ordered state, has 32 atoms in the cell that was calculated.
Its relaxation, from the learned potential's structure, with the volume in Å³/atom, the pressure in GPa, the largest force in eV/Å and the energy in meV/atom above the last step's:
15.201 -0.55 0.247 +4.57
15.227 -0.17 0.097 +1.95
15.262 +0.51 0.272 +0.98
15.324 +0.43 0.088 +0.56
15.395 -0.40 0.052 +0.56
15.372 -0.67 0.085 +0.43
15.143 +1.23 0.159 +1.55
15.302 +0.34 0.023 +0.36
15.305 +0.47 0.020 +0.27
15.360 -0.75 0.170 +0.20
15.719 -2.32 0.251 +4.55
15.470 -0.82 0.055 +0.59
15.409 -0.47 0.045 +0.26
15.221 +0.74 0.052 +0.50
15.319 +0.02 0.025 +0.13
15.319 -0.14 0.152 -1.31
15.312 +0.22 0.024 -2.12
15.339 -0.14 0.033 -2.20
15.331 -0.17 0.042 -2.21
15.331 +0.04 0.160 +0.82
15.307 +0.06 0.034 +0.09
15.329 -0.18 0.020 +0.03
15.313 +0.17 0.024 +0.03
15.320 -0.69 0.023 +0.02
15.303 +0.22 0.024 +0.04
15.310 -0.61 0.025 +0.03
15.305 +0.27 0.011 +0.02
15.312 +0.46 0.019 0.00
15.323 +2.54 0.034 0.00
The relaxation didn't finish. Its last structure:
P-1; a 3.739, b 4.745, c 27.781, α 85.1, β 86.2, γ 90.0
In 2i 0.232 0.316 0.036
In 2i 0.283 0.152 0.934
In 2i 0.971 0.441 0.551
In 2i 0.540 0.049 0.424
Si 2i 0.857 0.287 0.785
Si 2i 0.666 0.198 0.169
Si 2i 0.813 0.501 0.873
Si 2i 0.116 0.154 0.270
Si 2i 0.408 0.329 0.682
Si 2i 0.072 0.369 0.359
Ni 2i 0.331 0.311 0.839
Ni 2i 0.370 0.066 0.757
Ni 2i 0.370 0.566 0.757
Ni 2i 0.183 0.013 0.133
Ni 2i 0.588 0.177 0.324
Ni 2i 0.926 0.146 0.647
In has 1 to 3 Si at 2.73–3.41 Å; Ni has 5 or 6 Si at 2.29–2.59 Å; Si–Si contacts of 2.56–2.57 Å.
By those neighbours, the In polyhedra share corners with one another and form chains; the Ni polyhedra share corners, edges and faces with one another and form sheets. All the bonds between cations and anions together form sheets.

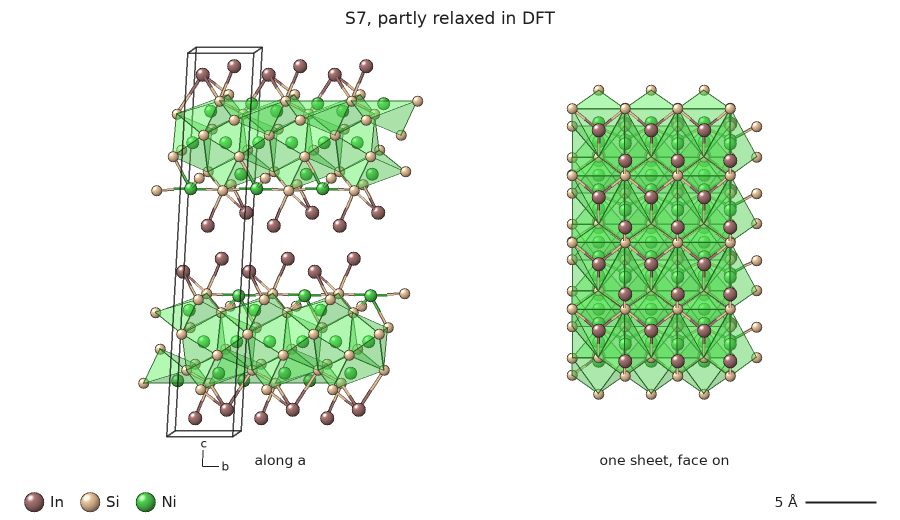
S7, partly relaxed in DFT, seen along a (left) and as one sheet, face on (right), with its conventional cell outlined. Polyhedra are drawn round Ni where four to nine neighbours enclose it.

Volume 15.31 Å³/atom. Energy +6.4 meV/atom above DFT's lowest, where the learned potential had +9.9 above its own lowest of these.
On the final k-mesh, 9×7×2, the largest force is 0.161 eV/Å.
It is a metal, with 0.303 states per eV and atom at the Fermi level, whose weight in the atoms' spheres is 56% Ni d, 11% In p, 11% Si p, 9% In s and 6% Ni p.
The relaxation and the bands in r²SCAN+rVV10 took 21239 s on 16 CPU cores (AMD EPYC), not counting earlier runs of it.
The bands nearest the Fermi level, in eV from it:
Γ: -1.21 -0.87 -0.84 -0.83 -0.74 -0.59 -0.52 -0.41 0.21 0.36 0.48 0.53 0.79 0.82 1.17 1.19
X: -0.06 0.05 0.06 0.13 0.38 0.39 0.76 1.07 1.08 1.31 1.33 1.36 1.46 1.63 1.65 1.79
Y: -1.65 -1.63 -1.56 -1.55 -1.53 -1.51 -1.48 -1.48 -0.51 -0.50 -0.18 -0.17 0.02 0.44 0.44 0.99
Z: -1.21 -0.88 -0.83 -0.80 -0.68 -0.62 -0.59 -0.51 0.26 0.46 0.55 0.60 0.71 0.94 1.12 1.22
R_2: -1.75 -1.74 -1.69 -1.65 -1.59 -1.46 -1.35 -1.31 -1.23 -1.19 -1.12 -1.03 -0.95 -0.76 -0.64 -0.30
T_2: -1.65 -1.63 -1.56 -1.55 -1.53 -1.51 -1.48 -1.48 -0.51 -0.50 -0.18 -0.17 0.02 0.44 0.44 0.99
U_2: -0.35 0.05 0.06 0.38 0.39 0.57 0.75 1.07 1.08 1.28 1.31 1.33 1.53 1.56 1.66 1.79
V_2: -1.75 -1.74 -1.69 -1.65 -1.59 -1.47 -1.35 -1.31 -1.23 -1.19 -1.12 -1.03 -0.95 -0.76 -0.64 -0.30
0.5 of the way from Γ to X: -0.63 -0.55 -0.40 -0.37 -0.22 0.10 0.13 0.34 0.63 0.91 1.05 1.10 1.26 1.26 1.39 1.53
0.5 of the way from Y to Γ: -1.47 -1.41 -1.33 -1.11 -1.08 -1.03 -0.81 -0.78 -0.53 -0.52 -0.46 -0.30 0.21 0.34 0.63 0.90
0.5 of the way from Γ to Z: -1.21 -0.88 -0.84 -0.81 -0.72 -0.60 -0.53 -0.49 0.25 0.47 0.47 0.54 0.73 0.88 1.16 1.21
0.5 of the way from R_2 to Γ: -1.25 -1.19 -1.01 -1.00 -0.94 -0.81 -0.71 -0.60 -0.52 -0.41 -0.26 -0.12 0.00 0.03 0.62 0.77
0.5 of the way from Γ to T_2: -1.47 -1.41 -1.33 -1.12 -1.08 -1.03 -0.81 -0.78 -0.53 -0.52 -0.46 -0.30 0.21 0.34 0.63 0.90
0.5 of the way from U_2 to Γ: -0.68 -0.46 -0.39 -0.37 -0.20 0.11 0.13 0.30 0.62 0.92 1.05 1.10 1.24 1.25 1.41 1.52
0.5 of the way from Γ to V_2: -1.25 -1.19 -1.01 -1.00 -0.94 -0.81 -0.71 -0.61 -0.51 -0.41 -0.26 -0.13 0.00 0.03 0.63 0.77
The density of states per eV and atom, smeared by 0.1 eV, against the energy in eV from the Fermi level. An orbital's share counts only what lies in the atoms' spheres. Energies with no states are left out. Columns: total, Si p, Ni d, In p.
-8.0: 0.13 0.01 0.01 0.00
-7.8: 0.17 0.01 0.01 0.00
-7.6: 0.15 0.01 0.01 0.00
-7.4: 0.23 0.02 0.02 0.01
-7.2: 0.26 0.03 0.02 0.01
-7.0: 0.24 0.03 0.02 0.01
-6.8: 0.24 0.03 0.03 0.01
-6.6: 0.25 0.03 0.03 0.01
-6.4: 0.33 0.04 0.05 0.01
-6.2: 0.37 0.05 0.06 0.01
-6.0: 0.33 0.04 0.06 0.01
-5.8: 0.36 0.04 0.07 0.01
-5.6: 0.42 0.05 0.09 0.01
-5.4: 0.45 0.05 0.12 0.01
-5.2: 0.52 0.06 0.17 0.01
-5.0: 0.57 0.06 0.21 0.01
-4.8: 0.69 0.08 0.28 0.01
-4.6: 0.70 0.08 0.30 0.01
-4.4: 0.74 0.08 0.33 0.01
-4.2: 0.76 0.07 0.37 0.01
-4.0: 0.74 0.06 0.39 0.01
-3.8: 0.80 0.06 0.45 0.02
-3.6: 0.91 0.05 0.58 0.02
-3.4: 1.20 0.04 0.81 0.03
-3.2: 1.03 0.04 0.69 0.03
-3.0: 1.18 0.04 0.80 0.04
-2.8: 1.14 0.04 0.79 0.04
-2.6: 1.30 0.04 0.96 0.03
-2.4: 1.47 0.03 1.12 0.03
-2.2: 1.36 0.02 1.05 0.03
-2.0: 1.10 0.02 0.85 0.03
-1.8: 1.25 0.02 0.99 0.03
-1.6: 1.06 0.02 0.81 0.03
-1.4: 0.81 0.02 0.56 0.03
-1.2: 0.57 0.02 0.36 0.03
-1.0: 0.54 0.03 0.30 0.04
-0.8: 0.46 0.03 0.24 0.03
-0.6: 0.44 0.03 0.24 0.03
-0.4: 0.47 0.03 0.25 0.03
-0.2: 0.39 0.03 0.17 0.03
0.0: 0.28 0.02 0.11 0.02
0.2: 0.31 0.03 0.12 0.02
0.4: 0.28 0.02 0.10 0.02
0.6: 0.32 0.03 0.10 0.03
0.8: 0.29 0.02 0.09 0.03
1.0: 0.36 0.03 0.11 0.03
1.2: 0.37 0.03 0.11 0.04
1.4: 0.29 0.03 0.08 0.03
1.6: 0.39 0.04 0.10 0.04
1.8: 0.37 0.03 0.09 0.04
2.0: 0.34 0.03 0.08 0.03
2.2: 0.36 0.04 0.08 0.03
2.4: 0.41 0.04 0.09 0.04
2.6: 0.44 0.05 0.09 0.04
2.8: 0.44 0.05 0.09 0.05
3.0: 0.37 0.04 0.07 0.04
3.2: 0.39 0.05 0.07 0.04
3.4: 0.47 0.06 0.08 0.05
3.6: 0.44 0.05 0.07 0.05
3.8: 0.41 0.05 0.06 0.04
4.0: 0.39 0.05 0.06 0.04
4.2: 0.42 0.05 0.06 0.04
4.4: 0.43 0.05 0.05 0.04
4.6: 0.47 0.06 0.06 0.05
4.8: 0.44 0.05 0.05 0.05
5.0: 0.42 0.05 0.05 0.04

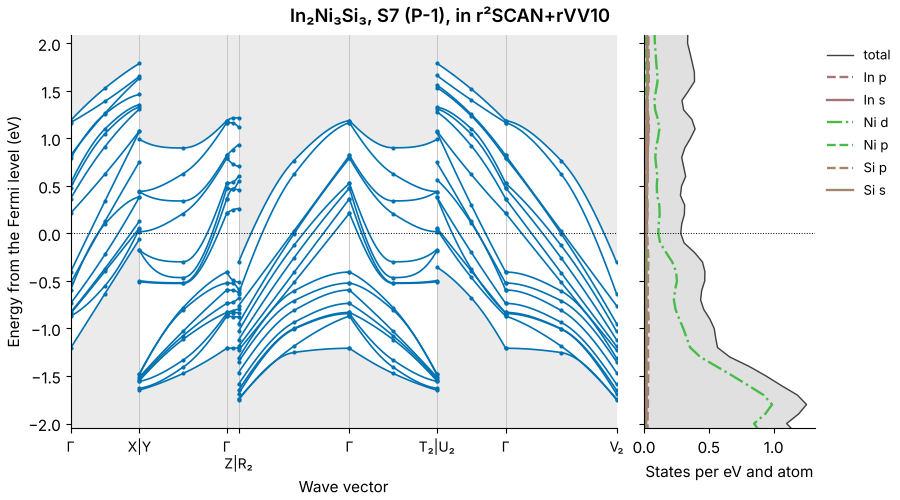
Bands and density of states of S7, in its cell of 32 atoms. It is a metal. Dots are calculated levels and lines join them in order of energy; only 16 bands round the Fermi level were kept, and any others lie in the grey areas.

S8, an ordered state, has 32 atoms in the cell that was calculated.
Its relaxation, from the learned potential's structure, with the volume in Å³/atom, the pressure in GPa, the largest force in eV/Å and the energy in meV/atom above the last step's:
15.136 -0.82 0.235 +2.15
15.086 +0.33 0.071 +0.18
15.124 +0.06 0.026 +0.01
15.124 -1.73 0.140 -0.89
14.867 +2.04 0.065 +0.24
15.124 +0.35 0.020 +0.01
15.169 -0.21 0.034 +0.05
15.164 -0.01 0.050 +0.04
15.236 -0.77 0.058 +0.42
15.172 -0.29 0.024 +0.03
15.150 +0.02 0.019 0.00
The relaxation didn't finish. Its last structure:
P1; a 3.733, b 4.739, c 27.460, α 92.6, β 92.6, γ 90.2
In 0.133 0.776 0.484
In 0.641 0.325 0.512
In 0.110 0.068 0.013
In 0.620 0.539 0.989
In 0.758 0.312 0.877
In 0.511 0.768 0.095
In 0.011 0.308 0.124
In 0.255 0.849 0.906
Si 0.192 0.811 0.669
Si 0.582 0.784 0.333
Si 0.098 0.338 0.380
Si 0.676 0.329 0.619
Si 0.162 0.021 0.578
Si 0.612 0.067 0.422
Si 0.562 0.301 0.277
Si 0.210 0.324 0.723
Si 0.726 0.868 0.771
Si 0.045 0.753 0.229
Si 0.531 0.021 0.187
Si 0.240 0.596 0.813
Ni 0.675 0.829 0.615
Ni 0.101 0.849 0.387
Ni 0.701 0.082 0.696
Ni 0.699 0.581 0.696
Ni 0.611 0.548 0.419
Ni 0.162 0.511 0.577
Ni 0.042 0.239 0.223
Ni 0.729 0.376 0.777
Ni 0.072 0.544 0.305
Ni 0.073 0.044 0.305
Ni 0.239 0.077 0.807
Ni 0.532 0.541 0.194
In has 0 to 4 Si at 2.70–3.50 Å (uncounted ones from 3.45); Ni has 4 to 6 Si at 2.28–2.65 Å; Si–Si contacts of 2.56–2.57 Å.
By those neighbours, the In polyhedra share corners and edges with one another and form isolated groups and chains; the Ni polyhedra share corners, edges and faces with one another and form sheets. All the bonds between cations and anions together form isolated groups and sheets.

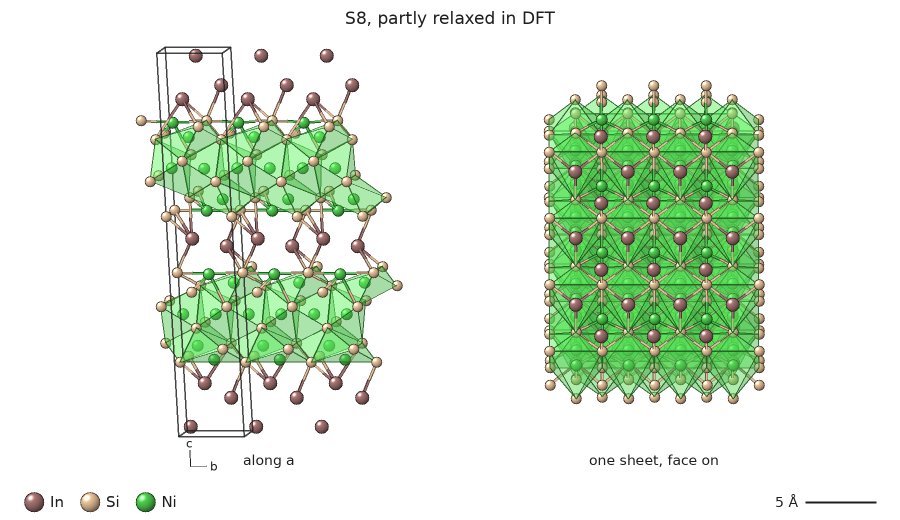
S8, partly relaxed in DFT, seen along a (left) and as one sheet, face on (right), with its conventional cell outlined. Polyhedra are drawn round Ni where four to nine neighbours enclose it.

Volume 15.15 Å³/atom. Energy +9.9 meV/atom above DFT's lowest, where the learned potential had +9.9 above its own lowest of these.
On the final k-mesh, 9×7×2, the largest force is 0.133 eV/Å.
It is a metal, with 0.309 states per eV and atom at the Fermi level, whose weight in the atoms' spheres is 56% Ni d, 12% In p, 11% Si p, 8% In s and 6% Ni p.
The relaxation and the bands in r²SCAN+rVV10 took 43000 s on 16 CPU cores (Intel(R) Xeon(R) Processor), not counting earlier runs of it.
The bands nearest the Fermi level, in eV from it:
Γ: -1.02 -0.94 -0.72 -0.66 -0.61 -0.52 -0.39 0.00 0.43 0.51 0.65 0.75 0.85 0.97 1.26 1.37
X: 0.00 0.27 0.31 0.38 0.53 0.77 0.89 1.00 1.07 1.23 1.31 1.45 1.54 1.65 1.78 1.88
Y: -1.68 -1.65 -1.60 -1.56 -1.56 -1.53 -1.38 -0.54 -0.45 -0.27 0.43 0.46 0.55 0.61 0.67 0.76
Z: -0.97 -0.92 -0.72 -0.69 -0.61 -0.58 -0.51 0.21 0.43 0.56 0.65 0.77 0.85 1.02 1.21 1.33
R_2: -1.76 -1.71 -1.66 -1.61 -1.52 -1.49 -1.37 -1.32 -1.21 -1.15 -1.00 -0.92 -0.74 -0.67 -0.16 0.06
T_2: -1.67 -1.64 -1.59 -1.56 -1.56 -1.53 -1.38 -0.54 -0.45 -0.28 0.45 0.46 0.55 0.63 0.68 0.72
U_2: 0.00 0.06 0.27 0.32 0.38 0.65 0.89 1.07 1.23 1.31 1.31 1.37 1.57 1.60 1.92 2.10
V_2: -1.75 -1.72 -1.65 -1.62 -1.52 -1.50 -1.37 -1.31 -1.23 -1.14 -1.00 -0.91 -0.74 -0.65 -0.14 -0.03
0.5 of the way from Γ to X: -0.48 -0.42 -0.28 -0.20 0.04 0.15 0.34 0.67 0.84 0.99 1.14 1.18 1.25 1.47 1.57 1.67
0.5 of the way from Y to Γ: -1.39 -1.28 -1.20 -1.07 -0.96 -0.89 -0.88 -0.71 -0.51 -0.48 -0.18 0.04 0.28 0.70 0.91 1.04
0.5 of the way from Γ to Z: -0.99 -0.93 -0.72 -0.67 -0.60 -0.55 -0.47 0.12 0.43 0.53 0.65 0.75 0.84 1.01 1.27 1.32
0.5 of the way from R_2 to Γ: -1.18 -1.08 -1.01 -0.95 -0.87 -0.75 -0.64 -0.51 -0.40 -0.38 -0.07 -0.03 0.09 0.53 0.78 1.02
0.5 of the way from Γ to T_2: -1.39 -1.26 -1.22 -1.06 -0.97 -0.91 -0.85 -0.72 -0.51 -0.47 -0.19 0.07 0.25 0.68 0.92 1.06
0.5 of the way from U_2 to Γ: -0.56 -0.48 -0.28 -0.22 0.04 0.11 0.45 0.66 0.86 0.99 1.12 1.18 1.28 1.36 1.60 1.74
0.5 of the way from Γ to V_2: -1.14 -1.08 -1.03 -0.91 -0.87 -0.74 -0.64 -0.53 -0.45 -0.27 -0.05 0.04 0.13 0.52 0.77 0.89
The density of states per eV and atom, smeared by 0.1 eV, against the energy in eV from the Fermi level. An orbital's share counts only what lies in the atoms' spheres. Energies with no states are left out. Columns: total, Si p, Ni d.
-8.0: 0.20 0.01 0.02
-7.8: 0.14 0.01 0.01
-7.6: 0.16 0.01 0.01
-7.4: 0.25 0.02 0.02
-7.2: 0.25 0.02 0.02
-7.0: 0.21 0.02 0.02
-6.8: 0.26 0.03 0.03
-6.6: 0.29 0.03 0.04
-6.4: 0.32 0.04 0.05
-6.2: 0.31 0.04 0.05
-6.0: 0.33 0.04 0.06
-5.8: 0.38 0.04 0.07
-5.6: 0.41 0.05 0.09
-5.4: 0.45 0.05 0.13
-5.2: 0.51 0.06 0.17
-5.0: 0.58 0.07 0.21
-4.8: 0.67 0.08 0.27
-4.6: 0.70 0.08 0.29
-4.4: 0.79 0.08 0.35
-4.2: 0.74 0.07 0.35
-4.0: 0.80 0.07 0.42
-3.8: 0.77 0.06 0.43
-3.6: 0.93 0.05 0.58
-3.4: 1.15 0.04 0.77
-3.2: 1.11 0.04 0.77
-3.0: 1.13 0.04 0.78
-2.8: 1.24 0.04 0.88
-2.6: 1.32 0.03 0.98
-2.4: 1.49 0.03 1.15
-2.2: 1.32 0.02 1.03
-2.0: 1.16 0.02 0.91
-1.8: 1.20 0.02 0.95
-1.6: 0.99 0.02 0.75
-1.4: 0.77 0.02 0.52
-1.2: 0.59 0.02 0.35
-1.0: 0.52 0.02 0.29
-0.8: 0.46 0.02 0.24
-0.6: 0.41 0.02 0.22
-0.4: 0.44 0.03 0.23
-0.2: 0.38 0.03 0.17
0.0: 0.29 0.02 0.11
0.2: 0.31 0.02 0.11
0.4: 0.29 0.02 0.11
0.6: 0.35 0.03 0.12
0.8: 0.35 0.03 0.11
1.0: 0.33 0.03 0.10
1.2: 0.36 0.03 0.10
1.4: 0.33 0.03 0.09
1.6: 0.38 0.03 0.10
1.8: 0.37 0.03 0.09
2.0: 0.35 0.03 0.08
2.2: 0.40 0.04 0.09
2.4: 0.38 0.04 0.08
2.6: 0.44 0.05 0.09
2.8: 0.44 0.05 0.08
3.0: 0.39 0.04 0.07
3.2: 0.43 0.05 0.08
3.4: 0.43 0.05 0.07
3.6: 0.45 0.06 0.07
3.8: 0.41 0.05 0.06
4.0: 0.41 0.05 0.06
4.2: 0.43 0.06 0.06
4.4: 0.43 0.06 0.06
4.6: 0.43 0.06 0.05
4.8: 0.42 0.06 0.05
5.0: 0.43 0.06 0.05

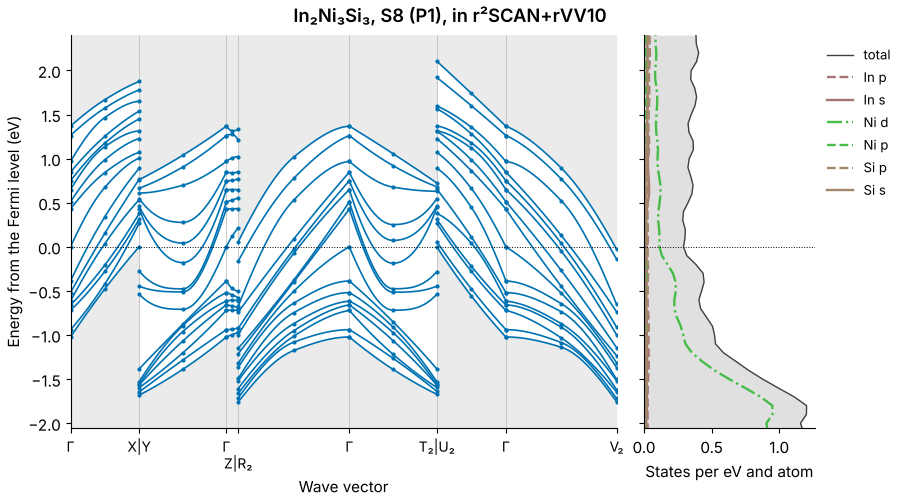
Bands and density of states of S8, in its cell of 32 atoms. It is a metal. Dots are calculated levels and lines join them in order of energy; only 16 bands round the Fermi level were kept, and any others lie in the grey areas.

S9, an ordered state, has 16 atoms in the cell that was calculated.
Its relaxation, from the learned potential's structure, with the volume in Å³/atom, the pressure in GPa, the largest force in eV/Å and the energy in meV/atom above the last step's:
15.011 -0.59 0.191 +3.43
14.982 +0.17 0.061 +1.77
15.017 0.00 0.036 +1.69
15.001 +0.02 0.035 +1.65
15.006 -0.01 0.025 +1.62
15.008 -0.14 0.011 +1.61
14.995 +0.11 0.009 +1.61
15.001 +0.01 0.013 +1.61
15.001 0.00 0.082 +0.74
15.034 +0.04 0.024 +0.07
15.050 0.00 0.016 0.00
Relaxed:
P1; a 3.762, b 4.719, c 13.744, α 95.0, β 97.8, γ 90.0
In 0.238 0.936 0.926
In 0.818 0.255 0.082
In 0.348 0.767 0.140
In 0.709 0.464 0.868
Si 0.002 0.804 0.453
Si 0.055 0.333 0.560
Si 0.604 0.820 0.657
Si 0.452 0.242 0.351
Si 0.914 0.515 0.274
Si 0.146 0.127 0.742
Ni 0.448 0.742 0.341
Ni 0.611 0.316 0.672
Ni 0.528 0.053 0.506
Ni 0.527 0.551 0.504
Ni 0.139 0.641 0.729
Ni 0.912 0.031 0.269
In has 1 or 3 Si at 2.74–3.48 Å; Ni has 4 to 6 Si at 2.28–2.60 Å; Si–Si contacts of 2.56 Å; Ni–Ni contacts of 2.35 Å.
By those neighbours, the In polyhedra share corners with one another and form chains; the Ni polyhedra share corners, edges and faces with one another and form sheets. All the bonds between cations and anions together form sheets.

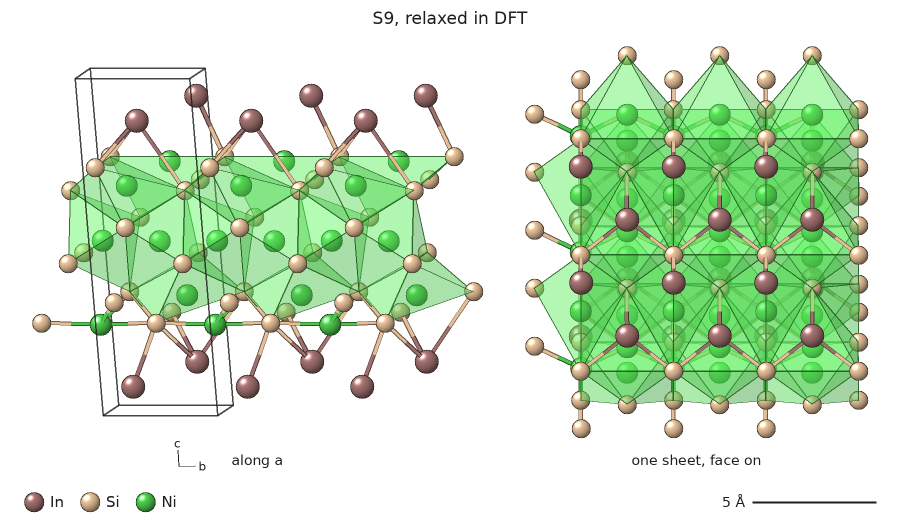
S9, relaxed in DFT, seen along a (left) and as one sheet, face on (right), with its conventional cell outlined. Polyhedra are drawn round Ni where four to nine neighbours enclose it.

Volume 15.05 Å³/atom. Energy +9.9 meV/atom above DFT's lowest, where the learned potential had +10.3 above its own lowest of these.
On the final k-mesh, 9×7×3, the largest force is 0.021 eV/Å.
It is a metal, with 0.301 states per eV and atom at the Fermi level, whose weight in the atoms' spheres is 57% Ni d, 12% Si p, 10% In s, 10% In p and 6% Ni p.
The relaxation and the bands in r²SCAN+rVV10 took 10529 s on 16 CPU cores (AMD EPYC).
The bands nearest the Fermi level, in eV from it:
Γ: -1.77 -1.65 -1.60 -1.60 -1.38 -0.97 -0.87 -0.62 0.36 0.39 0.42 1.09 1.26 1.62 1.83 1.97
X: -1.88 -1.59 -1.26 -0.68 -0.45 0.10 0.12 0.16 0.97 1.12 1.36 1.54 2.25 2.56 2.57 2.62
Y: -2.26 -2.13 -1.84 -1.82 -1.76 -1.71 -1.58 -1.55 -0.54 -0.43 -0.24 0.45 0.82 1.09 1.38 1.57
Z: -1.77 -1.66 -1.64 -1.56 -1.51 -0.90 -0.63 -0.34 0.09 0.29 0.33 0.80 1.02 1.50 1.72 2.07
R_2: -2.22 -2.08 -2.00 -1.94 -1.88 -1.80 -1.66 -1.65 -1.25 -1.15 -0.94 -0.81 0.10 0.45 0.97 1.21
T_2: -2.26 -2.13 -1.84 -1.82 -1.76 -1.71 -1.58 -1.55 -0.54 -0.45 -0.23 0.45 0.82 1.09 1.38 1.57
U_2: -1.89 -1.57 -1.35 -0.91 -0.03 0.11 0.16 0.97 1.02 1.14 1.16 1.51 1.65 2.24 2.49 2.53
V_2: -2.22 -2.08 -2.00 -1.94 -1.87 -1.80 -1.66 -1.64 -1.25 -1.15 -0.94 -0.81 0.10 0.46 0.98 1.22
0.25 of the way from Γ to X: -1.69 -1.52 -1.45 -1.40 -1.21 -0.86 -0.77 -0.52 0.44 0.58 0.78 0.98 1.41 1.80 1.93 1.95
0.5 of the way from Γ to X: -1.79 -1.48 -1.21 -1.07 -0.82 -0.53 -0.51 0.11 0.70 1.00 1.07 1.26 1.57 2.18 2.19 2.40
0.75 of the way from Γ to X: -1.89 -1.54 -1.22 -0.69 -0.55 -0.50 0.01 0.40 1.07 1.31 1.48 1.54 1.92 2.04 2.14 2.33
0.25 of the way from Y to Γ: -2.11 -1.87 -1.82 -1.78 -1.69 -1.57 -1.51 -1.27 -0.69 -0.48 -0.27 0.27 0.54 1.24 1.47 1.71
0.5 of the way from Y to Γ: -1.81 -1.79 -1.63 -1.58 -1.51 -1.39 -1.22 -1.08 -0.71 -0.53 -0.05 0.37 0.82 1.41 1.69 2.07
0.75 of the way from Y to Γ: -1.74 -1.70 -1.63 -1.53 -1.43 -1.13 -0.94 -0.56 -0.49 -0.15 0.47 0.91 1.18 1.51 1.83 2.38
0.25 of the way from Γ to Z: -1.77 -1.65 -1.61 -1.60 -1.40 -0.96 -0.82 -0.62 0.34 0.40 0.40 1.07 1.20 1.60 1.84 1.86
0.5 of the way from Γ to Z: -1.77 -1.65 -1.62 -1.59 -1.44 -0.94 -0.68 -0.61 0.31 0.35 0.38 0.90 1.22 1.44 1.80 1.95
0.75 of the way from Γ to Z: -1.77 -1.66 -1.63 -1.57 -1.49 -0.91 -0.63 -0.47 0.21 0.31 0.34 0.80 1.11 1.45 1.76 2.03
0.25 of the way from R_2 to Γ: -2.08 -1.98 -1.89 -1.74 -1.72 -1.61 -1.52 -1.37 -1.23 -0.92 -0.73 -0.09 0.09 0.42 0.94 1.14
0.5 of the way from R_2 to Γ: -1.92 -1.76 -1.67 -1.45 -1.24 -1.16 -1.04 -0.88 -0.77 -0.51 -0.05 0.44 0.80 1.02 1.58 2.04
0.75 of the way from R_2 to Γ: -1.74 -1.57 -1.52 -1.39 -1.30 -1.08 -0.80 -0.47 -0.31 -0.08 0.68 0.88 1.19 1.60 2.04 2.21
0.25 of the way from Γ to T_2: -1.73 -1.70 -1.63 -1.53 -1.43 -1.13 -0.94 -0.56 -0.49 -0.15 0.47 0.91 1.18 1.51 1.83 2.38
0.5 of the way from Γ to T_2: -1.81 -1.80 -1.63 -1.58 -1.51 -1.39 -1.22 -1.07 -0.71 -0.52 -0.05 0.38 0.81 1.41 1.69 2.07
0.75 of the way from Γ to T_2: -2.11 -1.87 -1.82 -1.78 -1.69 -1.57 -1.51 -1.27 -0.69 -0.48 -0.28 0.27 0.54 1.24 1.47 1.71
0.25 of the way from U_2 to Γ: -1.86 -1.55 -1.26 -0.94 -0.51 -0.30 0.02 0.98 1.23 1.32 1.45 1.46 1.70 1.88 2.07 2.25
0.5 of the way from U_2 to Γ: -1.75 -1.49 -1.10 -1.07 -0.96 -0.67 -0.50 0.14 0.77 0.98 1.07 1.42 1.70 1.97 2.19 2.32
0.75 of the way from U_2 to Γ: -1.66 -1.49 -1.45 -1.42 -1.20 -0.85 -0.78 -0.53 0.44 0.57 0.70 1.06 1.38 1.78 1.96 2.00
0.25 of the way from Γ to V_2: -1.74 -1.57 -1.52 -1.39 -1.30 -1.08 -0.80 -0.47 -0.31 -0.07 0.68 0.88 1.19 1.60 2.04 2.21
0.5 of the way from Γ to V_2: -1.92 -1.76 -1.67 -1.45 -1.23 -1.16 -1.05 -0.87 -0.77 -0.51 -0.05 0.44 0.80 1.02 1.57 2.04
0.75 of the way from Γ to V_2: -2.08 -1.98 -1.89 -1.74 -1.72 -1.61 -1.52 -1.37 -1.23 -0.92 -0.74 -0.09 0.09 0.42 0.93 1.15
The density of states per eV and atom, smeared by 0.1 eV, against the energy in eV from the Fermi level. An orbital's share counts only what lies in the atoms' spheres. Energies with no states are left out. Columns: total, Si p, Ni d, In p.
-8.0: 0.14 0.01 0.01 0.00
-7.8: 0.20 0.01 0.01 0.01
-7.6: 0.20 0.02 0.01 0.00
-7.4: 0.19 0.02 0.01 0.00
-7.2: 0.26 0.03 0.02 0.01
-7.0: 0.29 0.03 0.03 0.01
-6.8: 0.21 0.02 0.02 0.01
-6.6: 0.29 0.03 0.04 0.01
-6.4: 0.31 0.04 0.05 0.01
-6.2: 0.33 0.04 0.05 0.01
-6.0: 0.40 0.05 0.07 0.01
-5.8: 0.37 0.04 0.07 0.01
-5.6: 0.39 0.04 0.09 0.01
-5.4: 0.45 0.05 0.13 0.01
-5.2: 0.56 0.06 0.19 0.01
-5.0: 0.57 0.07 0.21 0.01
-4.8: 0.66 0.08 0.26 0.01
-4.6: 0.75 0.08 0.32 0.01
-4.4: 0.76 0.08 0.34 0.01
-4.2: 0.70 0.07 0.33 0.01
-4.0: 0.84 0.07 0.46 0.02
-3.8: 0.84 0.06 0.47 0.02
-3.6: 0.93 0.04 0.60 0.02
-3.4: 1.15 0.04 0.79 0.02
-3.2: 1.16 0.04 0.78 0.04
-3.0: 1.18 0.04 0.78 0.04
-2.8: 1.16 0.04 0.81 0.03
-2.6: 1.29 0.03 0.96 0.03
-2.4: 1.55 0.03 1.21 0.03
-2.2: 1.25 0.02 0.98 0.02
-2.0: 1.07 0.02 0.85 0.02
-1.8: 1.22 0.02 0.96 0.03
-1.6: 1.05 0.02 0.79 0.03
-1.4: 0.74 0.02 0.51 0.03
-1.2: 0.54 0.02 0.33 0.03
-1.0: 0.48 0.02 0.27 0.03
-0.8: 0.39 0.02 0.21 0.03
-0.6: 0.45 0.02 0.24 0.03
-0.4: 0.52 0.03 0.27 0.03
-0.2: 0.30 0.02 0.14 0.02
0.0: 0.29 0.02 0.12 0.02
0.2: 0.35 0.03 0.13 0.03
0.4: 0.39 0.03 0.13 0.03
0.6: 0.32 0.03 0.11 0.03
0.8: 0.33 0.03 0.09 0.03
1.0: 0.34 0.03 0.10 0.03
1.2: 0.33 0.03 0.10 0.03
1.4: 0.33 0.03 0.09 0.03
1.6: 0.36 0.03 0.09 0.04
1.8: 0.35 0.03 0.09 0.04
2.0: 0.37 0.04 0.09 0.04
2.2: 0.40 0.04 0.09 0.04
2.4: 0.40 0.04 0.08 0.04
2.6: 0.43 0.05 0.09 0.04
2.8: 0.40 0.04 0.08 0.04
3.0: 0.38 0.04 0.07 0.04
3.2: 0.38 0.05 0.07 0.04
3.4: 0.45 0.05 0.08 0.05
3.6: 0.45 0.05 0.07 0.05
3.8: 0.35 0.04 0.06 0.04
4.0: 0.45 0.06 0.07 0.05
4.2: 0.45 0.06 0.06 0.05
4.4: 0.40 0.05 0.05 0.04
4.6: 0.45 0.05 0.06 0.05
4.8: 0.42 0.06 0.05 0.04
5.0: 0.46 0.06 0.05 0.04
5.2: 0.46 0.06 0.05 0.05
5.4: 0.45 0.05 0.05 0.05
5.6: 0.44 0.06 0.04 0.05

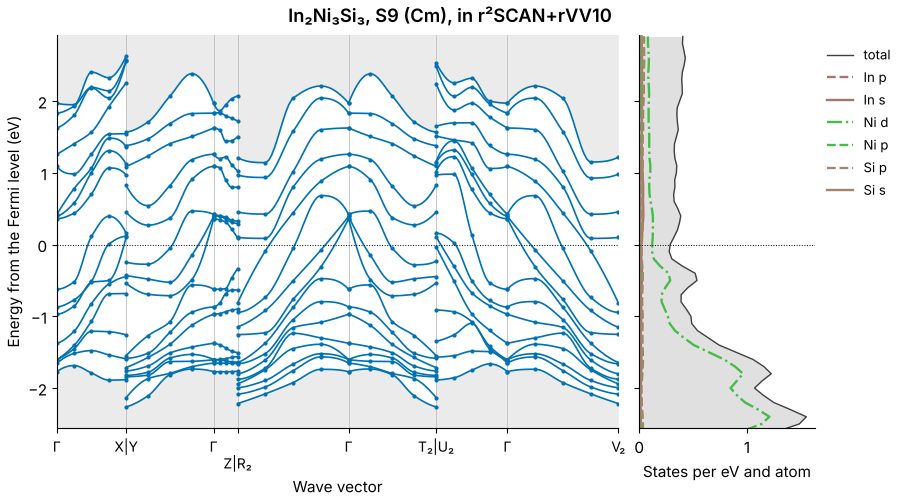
Bands and density of states of S9, in its cell of 16 atoms. It is a metal. Dots are calculated levels and lines join them in order of energy; only 16 bands round the Fermi level were kept, and any others lie in the grey areas.

S99, an ordered state, has 32 atoms in the cell that was calculated.
Relaxed:
P1; a 3.756, b 4.687, c 28.128, α 93.7, β 91.7, γ 90.2
In 0.473 0.449 0.502
In 0.147 0.966 0.553
In 0.979 0.448 0.003
In 0.700 0.895 0.938
In 0.810 0.932 0.453
In 0.258 0.001 0.068
In 0.721 0.544 0.106
In 0.237 0.352 0.899
Si 0.693 0.880 0.697
Si 0.263 0.016 0.308
Si 0.773 0.559 0.354
Si 0.184 0.337 0.651
Si 0.671 0.597 0.607
Si 0.285 0.298 0.398
Si 0.251 0.518 0.253
Si 0.706 0.377 0.753
Si 0.217 0.927 0.799
Si 0.741 0.968 0.206
Si 0.229 0.233 0.164
Si 0.728 0.662 0.842
Ni 0.183 0.819 0.645
Ni 0.774 0.077 0.360
Ni 0.199 0.130 0.725
Ni 0.199 0.630 0.725
Ni 0.280 0.779 0.387
Ni 0.676 0.117 0.618
Ni 0.738 0.456 0.200
Ni 0.220 0.439 0.805
Ni 0.757 0.766 0.280
Ni 0.758 0.266 0.280
Ni 0.726 0.143 0.834
Ni 0.233 0.752 0.171
In has 0 to 3 Si at 2.85–3.35 Å; Ni has 5 or 6 Si at 2.28–2.60 Å; Si–Si contacts of 2.58 Å; Ni–Ni contacts of 2.34 Å.
By those neighbours, the In polyhedra share corners with one another and form isolated groups and chains; the Ni polyhedra share corners, edges and faces with one another and form sheets. All the bonds between cations and anions together form isolated groups and sheets.
Volume 15.43 Å³/atom. Energy +19.0 meV/atom above DFT's lowest, where the learned potential had +21.3 above its own lowest of these.
On the final k-mesh, 9×7×2, the largest force is 0.027 eV/Å.
It is a metal, with 0.334 states per eV and atom at the Fermi level, whose weight in the atoms' spheres is 57% Ni d, 11% Si p, 10% In p, 10% In s and 6% Ni p.
The relaxation and the bands in r²SCAN+rVV10 took 24750 s on 16 CPU cores (AMD EPYC), not counting earlier runs of it.
